# The electronic structure of La2CeZn3Pb3Br21, state by state (part 2 of 2)

The nominal charges in La2CeZn3Pb3Br21 are La +3, Ce +3, Zn +2, Pb +2 and Br -1. A search with a learned interatomic potential found its low states, of which a few were chosen to stand for the rest. The states were relaxed in DFT (VASP 6.6.1, r²SCAN+rVV10, PAW, a cutoff of 600 eV, no spin-orbit coupling and no U), keeping their symmetry. They were picked by the potential's energies, as the lowest states of the close polymorphs and of some unlike ones, with samples of the orderings, so some low states are left out. The relaxations used a coarser k-mesh than the final energies and bands. Spins started parallel, so other magnetic orders weren't tried here. A structure is given by its space group, its conventional cell in Å and degrees, and one atom of each site, with its Wyckoff position and fractional coordinates. Wave vectors and meshes refer to the primitive cell that was calculated, which isn't always the one printed. An atom's neighbours are those within 1.2 times the distance of its nearest, with each distance scaled by the two atoms' covalent radii, and any within the sum of those radii.

F2-20, an ordering of polymorph F2, has 60 atoms in the cell that was calculated.
Its relaxation, from the learned potential's structure, with the volume in Å³/atom, the pressure in GPa, the largest force in eV/Å and the energy in meV/atom above the last step's:
29.310 +0.78 0.179 +1.63
29.883 +0.37 0.176 +0.96
30.095 -0.07 0.206 +0.41
30.095 -0.09 0.126 +0.42
29.550 +0.28 0.194 +0.50
29.671 +0.15 0.131 0.00
29.836 +0.06 0.130 -0.03
29.941 -0.05 0.118 -0.04
29.916 -0.03 0.104 0.00
The relaxation didn't finish. Its last structure:
P1; a 12.403, b 12.833, c 12.950, α 90.3, β 110.1, γ 110.4
La 0.002 0.193 0.480
La 0.021 0.361 0.994
La 0.010 0.858 0.496
La 0.583 0.883 0.353
Ce 0.018 0.699 0.992
Ce 0.575 0.214 0.347
Zn 0.368 0.252 0.044
Zn 0.338 0.134 0.603
Zn 0.342 0.460 0.591
Zn 0.364 0.757 0.549
Zn 0.372 0.582 0.049
Zn 0.371 0.909 0.038
Pb 0.005 0.024 0.989
Pb 0.995 0.522 0.481
Pb 0.618 0.722 0.861
Pb 0.615 0.059 0.860
Pb 0.619 0.391 0.869
Pb 0.599 0.546 0.366
Br 0.168 0.080 0.421
Br 0.300 0.615 0.665
Br 0.765 0.278 0.019
Br 0.434 0.505 0.916
Br 0.575 0.380 0.174
Br 0.022 0.693 0.650
Br 0.854 0.793 0.822
Br 0.174 0.401 0.415
Br 0.284 0.957 0.669
Br 0.766 0.612 0.019
Br 0.429 0.321 0.404
Br 0.561 0.212 0.668
Br 0.017 0.036 0.648
Br 0.853 0.150 0.822
Br 0.175 0.254 0.916
Br 0.286 0.284 0.674
Br 0.748 0.428 0.507
Br 0.432 0.171 0.915
Br 0.564 0.537 0.662
Br 0.024 0.361 0.646
Br 0.859 0.475 0.829
Br 0.173 0.580 0.917
Br 0.314 0.117 0.163
Br 0.746 0.778 0.512
Br 0.429 0.998 0.401
Br 0.568 0.883 0.666
Br 0.034 0.200 0.154
Br 0.837 0.292 0.318
Br 0.172 0.903 0.914
Br 0.301 0.453 0.166
Br 0.744 0.106 0.502
Br 0.430 0.832 0.906
Br 0.573 0.716 0.175
Br 0.036 0.538 0.153
Br 0.846 0.647 0.327
Br 0.171 0.757 0.420
Br 0.308 0.785 0.163
Br 0.759 0.941 0.013
Br 0.417 0.672 0.409
Br 0.575 0.041 0.171
Br 0.037 0.867 0.153
Br 0.845 0.967 0.326
La has 8 Br at 2.92–3.33 Å; Ce has 8 Br at 2.88–3.28 Å; Zn has 4 Br at 2.39–2.50 Å; Pb has 7 or 8 Br at 2.93–3.48 Å.
By those neighbours, the La polyhedra share edges and faces with one another and form isolated groups; no two Ce share an anion; the Zn polyhedra share corners with one another and form isolated groups; the Pb polyhedra share edges and faces with one another and form isolated groups and chains. All the bonds between cations and anions together form a three-dimensional network.

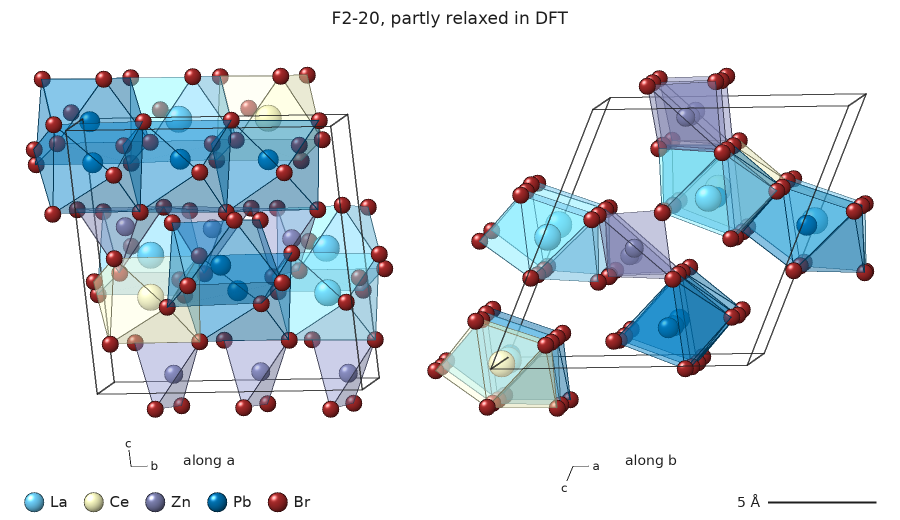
F2-20, partly relaxed in DFT, seen along a (left) and along b (right), with its conventional cell outlined. Polyhedra are drawn round La, Ce, Zn and Pb.

Volume 29.94 Å³/atom. Energy +1.4 meV/atom above DFT's lowest, where the learned potential had +2.4 above its own lowest of these.
On the final k-mesh, 2×1×1, the largest force is 0.104 eV/Å.
The gap is 0.97 eV, and direct.
The valence top lies at k = (0.000, 0.000, 0.000) in the calculated cell's axes in the up spin, and is 98% Ce f. Its inverse masses along x, y and z are 0.00, 0.00 and 0.00 per electron mass.
The conduction bottom lies at k = (0.000, 0.000, 0.000) in the calculated cell's axes in the up spin, and is 98% Ce f. Its inverse masses along x, y and z are 0.01, 0.00 and 0.00 per electron mass.
The net moment's size is 2.00 μB for the 60 atoms, with Ce 0.91 in the atoms' spheres.
The relaxation and the bands in r²SCAN+rVV10 took 16203 s on 60 CPU cores (Intel(R) Xeon(R) Processor), not counting earlier runs of it.
The density of states per eV and atom, smeared by 0.1 eV, against the energy in eV from the valence top. An orbital's share counts only what lies in the atoms' spheres. Energies with no states are left out. Columns: total, Zn s, Zn d, Br p, La d, La f, Ce f, Pb p, up, down.
-8.0: 0.08 0.00 0.00 0.01 0.00 0.00 0.00 0.00 0.04 0.04
-7.6: 0.07 0.00 0.07 0.00 0.00 0.00 0.00 0.00 0.04 0.04
-7.4: 0.85 0.00 0.76 0.03 0.00 0.00 0.00 0.00 0.43 0.43
-7.2: 2.66 0.00 2.44 0.07 0.00 0.00 0.00 0.00 1.33 1.33
-7.0: 1.36 0.00 1.27 0.03 0.00 0.00 0.00 0.00 0.68 0.68
-6.8: 0.05 0.00 0.05 0.00 0.00 0.00 0.00 0.00 0.02 0.02
-6.0: 0.06 0.01 0.00 0.02 0.00 0.00 0.00 0.00 0.03 0.03
-5.8: 0.23 0.04 0.01 0.08 0.00 0.00 0.00 0.00 0.11 0.11
-5.6: 0.48 0.08 0.01 0.17 0.00 0.00 0.00 0.00 0.24 0.24
-5.4: 0.21 0.03 0.01 0.07 0.00 0.00 0.00 0.00 0.10 0.10
-5.2: 0.03 0.00 0.00 0.01 0.00 0.00 0.00 0.00 0.01 0.01
-4.8: 0.11 0.00 0.00 0.05 0.00 0.00 0.00 0.00 0.05 0.05
-4.6: 0.73 0.00 0.01 0.32 0.00 0.00 0.00 0.01 0.36 0.36
-4.4: 0.98 0.00 0.01 0.44 0.01 0.00 0.00 0.02 0.49 0.49
-4.2: 0.92 0.00 0.01 0.42 0.01 0.00 0.00 0.02 0.46 0.46
-4.0: 1.08 0.00 0.02 0.50 0.01 0.00 0.00 0.02 0.54 0.54
-3.8: 0.89 0.00 0.01 0.42 0.01 0.00 0.00 0.01 0.45 0.45
-3.6: 0.97 0.00 0.01 0.47 0.01 0.00 0.00 0.01 0.48 0.48
-3.4: 1.05 0.00 0.02 0.53 0.01 0.00 0.00 0.01 0.52 0.52
-3.2: 1.23 0.00 0.02 0.64 0.01 0.00 0.00 0.01 0.62 0.61
-3.0: 1.50 0.00 0.02 0.80 0.01 0.00 0.00 0.01 0.75 0.75
-2.8: 1.44 0.00 0.02 0.79 0.01 0.00 0.00 0.01 0.72 0.72
-2.6: 1.52 0.00 0.02 0.86 0.01 0.00 0.00 0.01 0.76 0.76
-2.4: 1.65 0.00 0.02 0.96 0.01 0.00 0.00 0.01 0.83 0.83
-2.2: 1.54 0.00 0.02 0.92 0.01 0.00 0.00 0.01 0.77 0.77
-2.0: 1.39 0.00 0.02 0.84 0.00 0.00 0.00 0.01 0.69 0.70
-1.8: 1.28 0.00 0.01 0.79 0.00 0.00 0.00 0.00 0.64 0.64
-1.6: 1.16 0.00 0.01 0.72 0.00 0.00 0.00 0.00 0.58 0.58
-1.4: 0.52 0.00 0.00 0.33 0.00 0.00 0.00 0.00 0.26 0.26
-1.2: 0.04 0.00 0.00 0.03 0.00 0.00 0.00 0.00 0.02 0.02
-0.2: 0.06 0.00 0.00 0.00 0.00 0.00 0.06 0.00 0.06 0.00
0.0: 0.10 0.00 0.00 0.00 0.00 0.00 0.09 0.00 0.10 0.00
0.2: 0.01 0.00 0.00 0.00 0.00 0.00 0.01 0.00 0.01 0.00
0.8: 0.04 0.00 0.00 0.00 0.00 0.00 0.03 0.00 0.04 0.00
1.0: 0.29 0.00 0.00 0.00 0.00 0.00 0.28 0.00 0.29 0.00
1.2: 0.17 0.00 0.00 0.00 0.00 0.00 0.16 0.00 0.17 0.00
1.4: 0.01 0.00 0.00 0.00 0.00 0.00 0.01 0.00 0.01 0.00
1.6: 0.13 0.00 0.00 0.00 0.00 0.00 0.12 0.00 0.10 0.02
1.8: 0.75 0.00 0.00 0.01 0.00 0.01 0.69 0.00 0.31 0.44
2.0: 1.01 0.00 0.00 0.01 0.00 0.37 0.54 0.00 0.30 0.71
2.2: 1.22 0.01 0.00 0.02 0.02 0.97 0.05 0.02 0.59 0.63
2.4: 2.63 0.01 0.00 0.04 0.03 2.17 0.01 0.05 1.32 1.32
2.6: 1.09 0.02 0.00 0.04 0.04 0.67 0.02 0.06 0.54 0.55
2.8: 0.64 0.03 0.00 0.06 0.05 0.06 0.04 0.09 0.32 0.32
3.0: 0.80 0.03 0.00 0.09 0.05 0.03 0.05 0.14 0.37 0.43
3.2: 0.69 0.03 0.00 0.08 0.06 0.02 0.02 0.11 0.34 0.35

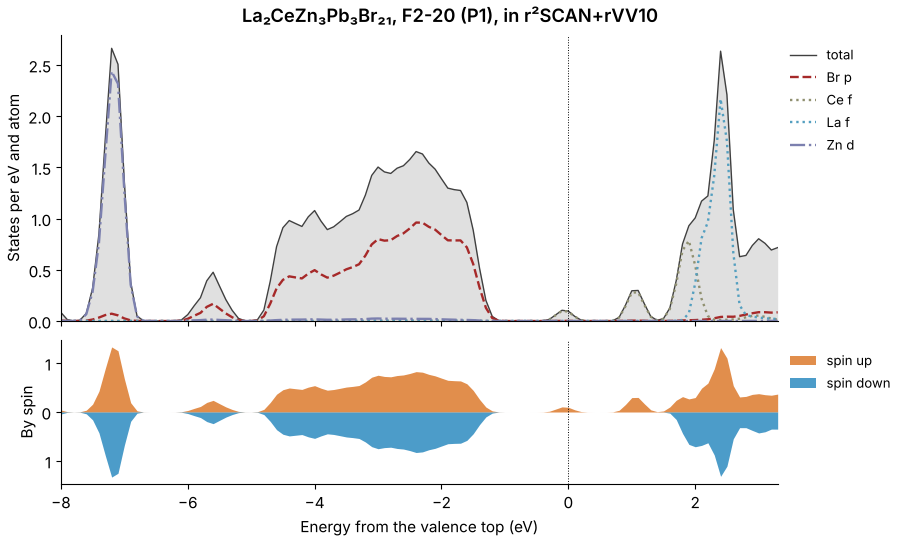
Density of states of F2-20, smeared by 0.1 eV. The gap on the k-mesh is 0.97 eV. The valence top has most weight on Ce f, and the conduction bottom on Ce f. No bands along a path were calculated for this cell of 60 atoms.

F2-417, an ordering of polymorph F2, has 60 atoms in the cell that was calculated.
Relaxed:
P1; a 12.339, b 12.836, c 12.850, α 90.6, β 110.3, γ 109.7
La 0.985 0.517 0.805
La 0.986 0.002 0.638
La 0.983 0.511 0.139
La 0.417 0.139 0.282
Ce 0.991 0.514 0.474
Ce 0.409 0.143 0.614
Zn 0.639 0.951 0.750
Zn 0.631 0.448 0.921
Zn 0.629 0.456 0.583
Zn 0.629 0.450 0.246
Zn 0.663 0.904 0.370
Zn 0.642 0.943 0.064
Pb 0.002 0.015 0.306
Pb 0.994 0.003 0.982
Pb 0.386 0.127 0.941
Pb 0.399 0.646 0.785
Pb 0.396 0.643 0.449
Pb 0.387 0.639 0.114
Br 0.827 0.585 0.922
Br 0.695 0.333 0.380
Br 0.251 0.981 0.718
Br 0.570 0.100 0.505
Br 0.433 0.834 0.620
Br 0.972 0.352 0.305
Br 0.169 0.177 0.201
Br 0.829 0.585 0.583
Br 0.709 0.338 0.054
Br 0.255 0.991 0.397
Br 0.576 0.592 0.666
Br 0.432 0.326 0.783
Br 0.970 0.353 0.963
Br 0.152 0.170 0.854
Br 0.830 0.080 0.745
Br 0.703 0.341 0.714
Br 0.243 0.490 0.560
Br 0.580 0.096 0.824
Br 0.426 0.325 0.455
Br 0.969 0.353 0.631
Br 0.160 0.175 0.542
Br 0.830 0.084 0.429
Br 0.692 0.836 0.890
Br 0.237 0.487 0.224
Br 0.570 0.582 0.001
Br 0.426 0.321 0.120
Br 0.975 0.842 0.801
Br 0.145 0.676 0.693
Br 0.830 0.091 0.089
Br 0.708 0.827 0.542
Br 0.239 0.489 0.890
Br 0.577 0.087 0.170
Br 0.435 0.836 0.293
Br 0.977 0.845 0.465
Br 0.145 0.676 0.362
Br 0.830 0.584 0.259
Br 0.697 0.828 0.211
Br 0.250 0.982 0.065
Br 0.568 0.582 0.329
Br 0.425 0.836 0.955
Br 0.973 0.841 0.139
Br 0.142 0.676 0.028
La has 8 Br at 2.92–3.28 Å; Ce has 8 Br at 2.89–3.43 Å; Zn has 4 Br at 2.37–2.77 Å; Pb has 7 or 8 Br at 2.92–3.53 Å.
By those neighbours, the La polyhedra share faces with one another and form isolated groups; no two Ce share an anion; the Zn polyhedra share corners with one another and form isolated groups; the Pb polyhedra share corners, edges and faces with one another and form chains. All the bonds between cations and anions together form a three-dimensional network.
Volume 29.65 Å³/atom. Energy +4.4 meV/atom above DFT's lowest, where the learned potential had +6.7 above its own lowest of these.
On the final k-mesh, 2×2×2, the largest force is 0.045 eV/Å.
The gap is 0.99 eV, and direct to within rounding.
The valence top lies at k = (0.000, 0.000, 0.000) in the calculated cell's axes in the up spin, and is 99% Ce f. Its inverse masses along x, y and z are 0.01, 0.01 and 0.00 per electron mass.
The conduction bottom lies at k = (0.500, 0.500, 0.500) in the calculated cell's axes in the up spin, and is 99% Ce f. Its inverse masses along x, y and z are 0.00, 0.00 and 0.00 per electron mass.
The net moment's size is 2.00 μB for the 60 atoms, with Ce 0.91 in the atoms' spheres.
The relaxation and the bands in r²SCAN+rVV10 took 31260 s on 60 CPU cores (Intel(R) Xeon(R) Processor), not counting earlier runs of it.

F3-1, one ordering of polymorph F3, has 60 atoms in the cell that was calculated.
Its relaxation, from the learned potential's structure, with the volume in Å³/atom, the pressure in GPa, the largest force in eV/Å and the energy in meV/atom above the last step's:
29.838 +0.72 0.245 +1.72
29.838 +0.72 0.243 +1.73
30.439 +0.22 0.213 +1.17
30.426 -0.05 0.165 +0.21
29.986 +0.19 0.202 +0.64
30.267 +0.07 0.126 0.00
The relaxation didn't finish. Its last structure:
P1; a 10.486, b 12.198, c 15.737, α 67.8, β 77.9, γ 89.9
La 0.226 0.317 0.827
La 0.563 0.984 0.160
La 0.823 0.661 0.174
La 0.883 0.657 0.497
Ce 0.489 0.992 0.837
Ce 0.145 0.335 0.508
Zn 0.796 0.801 0.694
Zn 0.305 0.669 0.789
Zn 0.135 0.464 0.033
Zn 0.644 0.337 0.121
Zn 0.476 0.132 0.361
Zn 0.071 0.040 0.443
Pb 0.383 0.680 0.491
Pb 0.321 0.618 0.197
Pb 0.723 0.343 0.824
Pb 0.644 0.290 0.530
Pb 0.063 0.007 0.156
Pb 0.985 0.949 0.861
Br 0.764 0.079 0.791
Br 0.857 0.713 0.970
Br 0.609 0.776 0.817
Br 0.504 0.841 0.035
Br 0.001 0.876 0.706
Br 0.862 0.599 0.708
Br 0.945 0.241 0.896
Br 0.094 0.540 0.871
Br 0.489 0.264 0.738
Br 0.561 0.717 0.273
Br 0.695 0.456 0.958
Br 0.596 0.486 0.190
Br 0.362 0.789 0.626
Br 0.195 0.490 0.642
Br 0.103 0.748 0.123
Br 0.186 0.382 0.307
Br 0.943 0.441 0.150
Br 0.835 0.506 0.371
Br 0.338 0.545 0.040
Br 0.198 0.268 0.036
Br 0.282 0.906 0.232
Br 0.429 0.209 0.202
Br 0.826 0.934 0.069
Br 0.887 0.385 0.607
Br 0.036 0.125 0.288
Br 0.937 0.153 0.522
Br 0.436 0.499 0.817
Br 0.532 0.157 0.977
Br 0.425 0.410 0.456
Br 0.520 0.049 0.635
Br 0.277 0.107 0.480
Br 0.170 0.176 0.699
Br 0.673 0.214 0.373
Br 0.532 0.934 0.371
Br 0.604 0.568 0.563
Br 0.761 0.868 0.537
Br 0.149 0.602 0.405
Br 0.229 0.051 0.937
Br 0.107 0.832 0.485
Br 0.261 0.819 0.857
Br 0.772 0.166 0.152
Br 0.867 0.824 0.306
La has 8 Br at 2.94–3.46 Å; Ce has 7 or 8 Br at 2.92–3.43 Å; Zn has 4 Br at 2.36–2.57 Å; Pb has 6 or 7 Br at 2.87–3.44 Å (uncounted ones from 3.45).
By those neighbours, the La polyhedra share edges with one another and form isolated groups; no two Ce share an anion; the Zn polyhedra share corners with one another and form isolated groups; the Pb polyhedra share corners and edges with one another and form isolated groups. All the bonds between cations and anions together form a three-dimensional network.

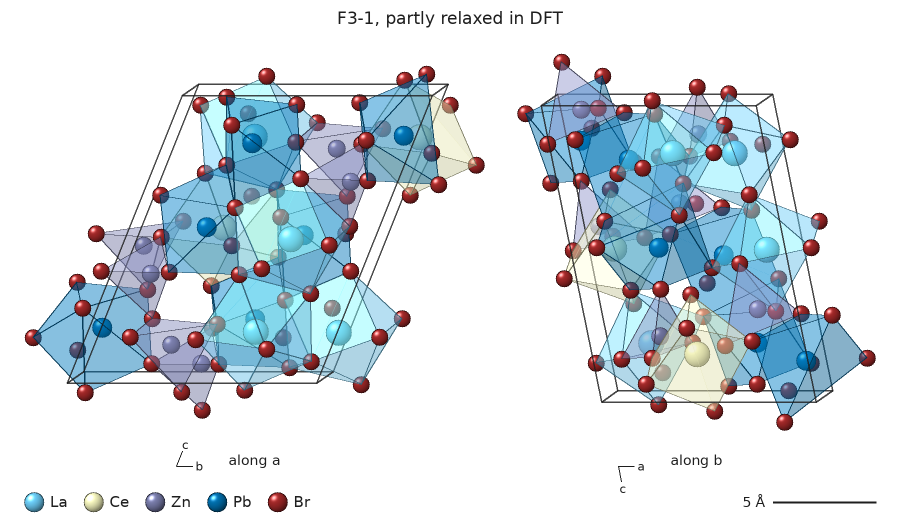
F3-1, partly relaxed in DFT, seen along a (left) and along b (right), with its conventional cell outlined. Polyhedra are drawn round La, Ce, Zn and Pb.

Volume 30.27 Å³/atom. Energy +1.5 meV/atom above DFT's lowest, where the learned potential had +1.4 above its own lowest of these.
On the final k-mesh, 2×1×1, the largest force is 0.091 eV/Å.
The gap is 0.99 eV, and direct.
The valence top lies at k = (0.500, 0.000, 0.000) in the calculated cell's axes in the up spin, and is 99% Ce f. Its inverse masses along x, y and z are 0.01, 0.00 and 0.00 per electron mass.
The conduction bottom lies at k = (0.500, 0.000, 0.000) in the calculated cell's axes in the up spin, and is 99% Ce f. Its inverse masses along x, y and z are 0.04, 0.00 and 0.00 per electron mass.
The net moment's size is 2.00 μB for the 60 atoms, with Ce 0.91 in the atoms' spheres.
The relaxation and the bands in r²SCAN+rVV10 took 11598 s on 60 CPU cores (Intel(R) Xeon(R) Processor), not counting earlier runs of it.
The density of states per eV and atom, smeared by 0.1 eV, against the energy in eV from the valence top. An orbital's share counts only what lies in the atoms' spheres. Energies with no states are left out. Columns: total, Zn s, Zn d, Br p, La d, La f, Ce f, Pb p, up, down.
-7.6: 0.04 0.00 0.03 0.00 0.00 0.00 0.00 0.00 0.02 0.02
-7.4: 0.54 0.00 0.48 0.02 0.00 0.00 0.00 0.00 0.27 0.27
-7.2: 2.13 0.00 1.94 0.06 0.00 0.00 0.00 0.00 1.06 1.06
-7.0: 1.76 0.00 1.63 0.04 0.00 0.00 0.00 0.00 0.88 0.88
-6.8: 0.49 0.00 0.46 0.01 0.00 0.00 0.00 0.00 0.25 0.25
-6.6: 0.03 0.00 0.03 0.00 0.00 0.00 0.00 0.00 0.02 0.02
-6.0: 0.05 0.01 0.00 0.02 0.00 0.00 0.00 0.00 0.03 0.03
-5.8: 0.16 0.03 0.01 0.06 0.00 0.00 0.00 0.00 0.08 0.08
-5.6: 0.34 0.05 0.01 0.12 0.00 0.00 0.00 0.00 0.17 0.17
-5.4: 0.39 0.06 0.01 0.14 0.00 0.00 0.00 0.00 0.20 0.20
-5.2: 0.05 0.01 0.00 0.02 0.00 0.00 0.00 0.00 0.03 0.03
-4.8: 0.16 0.00 0.00 0.07 0.00 0.00 0.00 0.00 0.08 0.08
-4.6: 0.70 0.00 0.01 0.31 0.00 0.00 0.00 0.02 0.35 0.35
-4.4: 0.86 0.00 0.01 0.38 0.01 0.00 0.00 0.02 0.43 0.43
-4.2: 0.96 0.00 0.01 0.44 0.01 0.00 0.00 0.02 0.48 0.48
-4.0: 1.08 0.00 0.01 0.51 0.01 0.00 0.00 0.02 0.54 0.54
-3.8: 1.17 0.00 0.02 0.55 0.01 0.00 0.00 0.02 0.58 0.58
-3.6: 0.92 0.00 0.01 0.45 0.01 0.00 0.00 0.01 0.46 0.46
-3.4: 1.19 0.00 0.02 0.60 0.01 0.00 0.00 0.01 0.60 0.60
-3.2: 1.26 0.00 0.02 0.66 0.01 0.00 0.00 0.01 0.63 0.63
-3.0: 1.27 0.00 0.02 0.68 0.01 0.00 0.00 0.01 0.63 0.63
-2.8: 1.31 0.00 0.02 0.72 0.01 0.00 0.00 0.01 0.65 0.65
-2.6: 1.47 0.00 0.02 0.83 0.01 0.00 0.00 0.01 0.73 0.73
-2.4: 1.74 0.00 0.02 1.01 0.01 0.00 0.00 0.01 0.87 0.87
-2.2: 1.59 0.00 0.02 0.94 0.01 0.00 0.00 0.01 0.79 0.80
-2.0: 1.39 0.00 0.02 0.84 0.00 0.00 0.00 0.01 0.69 0.70
-1.8: 1.39 0.00 0.02 0.85 0.00 0.00 0.00 0.01 0.69 0.69
-1.6: 1.14 0.00 0.01 0.71 0.00 0.00 0.00 0.01 0.57 0.57
-1.4: 0.40 0.00 0.00 0.25 0.00 0.00 0.00 0.00 0.20 0.20
-1.2: 0.01 0.00 0.00 0.01 0.00 0.00 0.00 0.00 0.01 0.01
-0.2: 0.04 0.00 0.00 0.00 0.00 0.00 0.04 0.00 0.04 0.00
0.0: 0.12 0.00 0.00 0.00 0.00 0.00 0.11 0.00 0.12 0.00
0.2: 0.01 0.00 0.00 0.00 0.00 0.00 0.01 0.00 0.01 0.00
0.8: 0.02 0.00 0.00 0.00 0.00 0.00 0.02 0.00 0.02 0.00
1.0: 0.27 0.00 0.00 0.00 0.00 0.00 0.25 0.00 0.27 0.00
1.2: 0.20 0.00 0.00 0.00 0.00 0.00 0.19 0.00 0.20 0.00
1.4: 0.01 0.00 0.00 0.00 0.00 0.00 0.01 0.00 0.01 0.00
1.6: 0.07 0.00 0.00 0.00 0.00 0.00 0.07 0.00 0.06 0.01
1.8: 0.68 0.00 0.00 0.00 0.00 0.01 0.62 0.00 0.33 0.35
2.0: 0.85 0.00 0.00 0.01 0.00 0.13 0.63 0.01 0.18 0.66
2.2: 2.43 0.01 0.00 0.02 0.03 2.02 0.06 0.04 1.20 1.24
2.4: 2.21 0.01 0.00 0.03 0.04 1.79 0.01 0.05 1.10 1.11
2.6: 0.77 0.02 0.00 0.05 0.05 0.25 0.01 0.09 0.40 0.37
2.8: 0.66 0.02 0.00 0.05 0.05 0.06 0.05 0.11 0.31 0.35
3.0: 0.75 0.02 0.00 0.06 0.06 0.03 0.09 0.12 0.34 0.42
3.2: 0.71 0.02 0.00 0.07 0.06 0.02 0.02 0.13 0.34 0.37

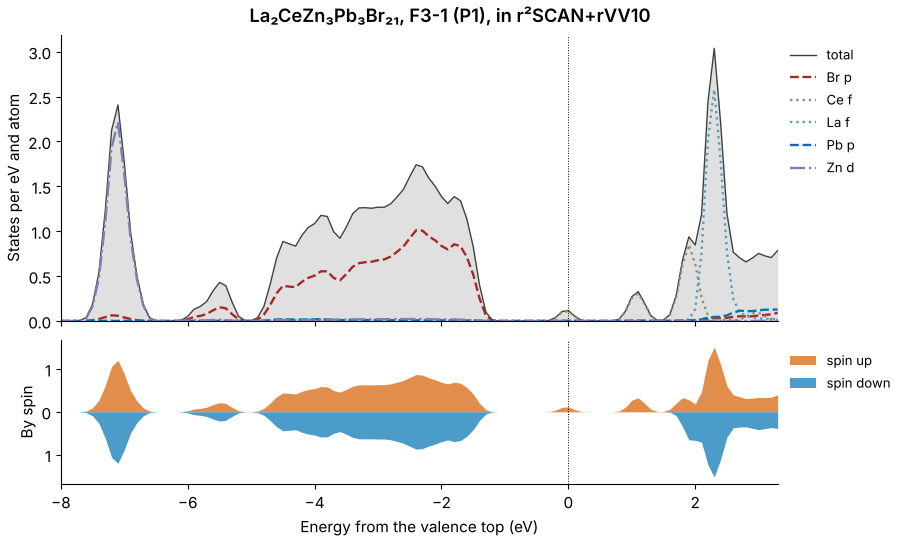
Density of states of F3-1, smeared by 0.1 eV. The gap on the k-mesh is 0.99 eV. The valence top has most weight on Ce f, and the conduction bottom on Ce f. No bands along a path were calculated for this cell of 60 atoms.

F3-228, an ordering of polymorph F3, has 60 atoms in the cell that was calculated.
Relaxed:
P1; a 10.446, b 12.220, c 15.789, α 67.6, β 77.7, γ 89.8
La 0.224 0.317 0.827
La 0.817 0.664 0.170
La 0.493 0.992 0.842
La 0.146 0.335 0.510
Ce 0.881 0.662 0.499
Ce 0.659 0.299 0.531
Zn 0.802 0.801 0.693
Zn 0.309 0.669 0.789
Zn 0.135 0.463 0.034
Zn 0.644 0.334 0.124
Zn 0.473 0.131 0.361
Zn 0.070 0.040 0.443
Pb 0.563 0.986 0.160
Pb 0.378 0.695 0.483
Pb 0.322 0.625 0.194
Pb 0.715 0.343 0.831
Pb 0.061 0.004 0.158
Pb 0.985 0.945 0.866
Br 0.771 0.080 0.789
Br 0.855 0.711 0.969
Br 0.610 0.776 0.813
Br 0.506 0.832 0.034
Br 0.005 0.880 0.704
Br 0.864 0.599 0.705
Br 0.944 0.244 0.895
Br 0.097 0.541 0.870
Br 0.495 0.269 0.729
Br 0.557 0.710 0.277
Br 0.688 0.457 0.961
Br 0.595 0.486 0.191
Br 0.369 0.789 0.626
Br 0.196 0.488 0.640
Br 0.099 0.747 0.123
Br 0.190 0.382 0.310
Br 0.944 0.444 0.151
Br 0.834 0.496 0.372
Br 0.338 0.545 0.040
Br 0.196 0.268 0.036
Br 0.276 0.901 0.233
Br 0.426 0.212 0.205
Br 0.831 0.933 0.067
Br 0.875 0.383 0.608
Br 0.031 0.125 0.291
Br 0.928 0.156 0.522
Br 0.438 0.498 0.814
Br 0.527 0.153 0.970
Br 0.432 0.402 0.460
Br 0.539 0.057 0.631
Br 0.272 0.104 0.483
Br 0.172 0.173 0.701
Br 0.668 0.216 0.377
Br 0.533 0.934 0.375
Br 0.606 0.566 0.554
Br 0.762 0.867 0.536
Br 0.143 0.601 0.407
Br 0.226 0.051 0.936
Br 0.107 0.832 0.487
Br 0.265 0.821 0.854
Br 0.776 0.170 0.153
Br 0.864 0.816 0.309
La has 8 Br at 2.91–3.48 Å; Ce has 8 Br at 2.90–3.45 Å; Zn has 4 Br at 2.35–2.54 Å; Pb has 6 to 8 Br at 2.83–3.41 Å (uncounted ones from 3.40).
By those neighbours, the La polyhedra share edges with one another and form isolated groups; the Ce polyhedra share faces with one another and form isolated groups; the Zn polyhedra share corners with one another and form isolated groups; the Pb polyhedra share corners and edges with one another and form chains. All the bonds between cations and anions together form a three-dimensional network.
Volume 30.24 Å³/atom. Energy +5.9 meV/atom above DFT's lowest, where the learned potential had +7.5 above its own lowest of these.
On the final k-mesh, 3×2×2, the largest force is 0.041 eV/Å.
The gap is 0.94 eV, and direct.
The valence top lies at k = (0.000, 0.000, 0.000) in the calculated cell's axes in the up spin, and is 99% Ce f. Its inverse masses along x, y and z are 0.01, 0.00 and 0.00 per electron mass.
The conduction bottom lies at k = (0.000, 0.000, 0.000) in the calculated cell's axes in the up spin, and is 98% Ce f. Its inverse masses along x, y and z are 0.01, 0.01 and 0.00 per electron mass.
The net moment's size is 2.00 μB for the 60 atoms, with Ce 0.92 in the atoms' spheres.
The relaxation and the bands in r²SCAN+rVV10 took 11474 s on 60 CPU cores (AMD EPYC), not counting earlier runs of it.

F3-46, an ordering of polymorph F3, has 60 atoms in the cell that was calculated.
Its relaxation, from the learned potential's structure, with the volume in Å³/atom, the pressure in GPa, the largest force in eV/Å and the energy in meV/atom above the last step's:
29.636 +0.34 0.838 +20.17
30.232 -0.13 0.843 +11.61
30.171 -0.02 0.454 +4.30
30.201 +0.03 0.176 +0.73
30.267 -0.02 0.049 +0.08
30.228 +0.02 0.068 +0.09
30.234 +0.02 0.021 0.00
Relaxed:
P1; a 10.450, b 12.226, c 15.777, α 67.5, β 77.8, γ 89.7
La 0.560 0.982 0.160
La 0.492 0.993 0.841
La 0.143 0.338 0.508
La 0.661 0.304 0.532
Ce 0.222 0.318 0.826
Ce 0.823 0.661 0.173
Zn 0.799 0.801 0.695
Zn 0.310 0.669 0.789
Zn 0.137 0.463 0.032
Zn 0.643 0.336 0.125
Zn 0.471 0.130 0.364
Zn 0.065 0.037 0.444
Pb 0.884 0.675 0.500
Pb 0.381 0.680 0.489
Pb 0.316 0.614 0.201
Pb 0.717 0.355 0.825
Pb 0.053 0.005 0.158
Pb 0.988 0.946 0.863
Br 0.769 0.078 0.792
Br 0.856 0.712 0.972
Br 0.609 0.776 0.817
Br 0.503 0.837 0.038
Br 0.005 0.879 0.705
Br 0.861 0.599 0.713
Br 0.944 0.248 0.893
Br 0.098 0.542 0.868
Br 0.492 0.267 0.733
Br 0.560 0.714 0.274
Br 0.692 0.458 0.962
Br 0.597 0.487 0.191
Br 0.374 0.787 0.626
Br 0.191 0.488 0.641
Br 0.101 0.746 0.121
Br 0.187 0.377 0.307
Br 0.943 0.442 0.146
Br 0.836 0.490 0.365
Br 0.338 0.545 0.040
Br 0.197 0.268 0.034
Br 0.278 0.908 0.230
Br 0.428 0.208 0.204
Br 0.824 0.933 0.067
Br 0.876 0.378 0.610
Br 0.027 0.124 0.290
Br 0.929 0.156 0.522
Br 0.437 0.495 0.816
Br 0.532 0.154 0.975
Br 0.429 0.403 0.458
Br 0.537 0.058 0.632
Br 0.272 0.106 0.482
Br 0.173 0.176 0.701
Br 0.667 0.213 0.377
Br 0.531 0.933 0.371
Br 0.607 0.559 0.555
Br 0.764 0.876 0.537
Br 0.157 0.601 0.402
Br 0.229 0.054 0.936
Br 0.116 0.835 0.486
Br 0.265 0.822 0.854
Br 0.770 0.164 0.152
Br 0.864 0.817 0.302
La has 8 Br at 2.92–3.48 Å; Ce has 8 Br at 2.88–3.37 Å; Zn has 4 Br at 2.36–2.60 Å; Pb has 7 Br at 2.86–3.45 Å (uncounted ones from 3.52).
By those neighbours, the La polyhedra share corners and edges with one another and form chains; no two Ce share an anion; the Zn polyhedra share corners with one another and form isolated groups; the Pb polyhedra share corners and edges with one another and form chains. All the bonds between cations and anions together form a three-dimensional network.

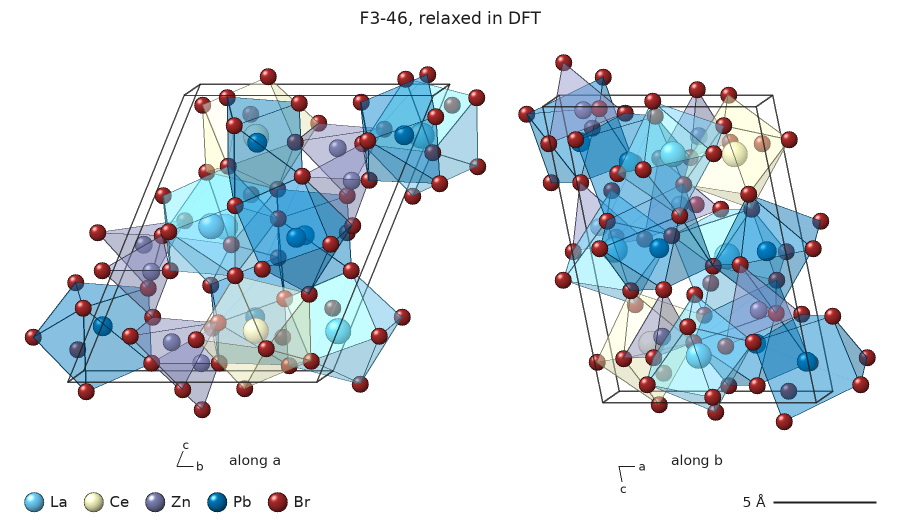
F3-46, relaxed in DFT, seen along a (left) and along b (right), with its conventional cell outlined. Polyhedra are drawn round La, Ce, Zn and Pb.

Volume 30.23 Å³/atom. Energy +4.0 meV/atom above DFT's lowest, where the learned potential had +4.6 above its own lowest of these.
On the final k-mesh, 3×2×2, the largest force is 0.050 eV/Å.
The gap is 0.69 eV, and the smallest direct one 1.08 eV.
The valence top lies at k = (0.000, 0.000, 0.000) in the calculated cell's axes in the up spin, and is 99% Ce f. Its inverse masses along x, y and z are 0.01, 0.00 and 0.01 per electron mass.
The conduction bottom lies at k = (0.333, 0.500, 0.000) in the calculated cell's axes in the down spin, and is 98% Ce f. Its inverse masses along x, y and z are 0.01, 0.01 and 0.00 per electron mass.
The net moment's size is 0.00 μB for the 60 atoms, with Ce -0.92 to 0.91 in the atoms' spheres.
The relaxation and the bands in r²SCAN+rVV10 took 12436 s on 60 CPU cores (AMD EPYC), not counting earlier runs of it.
The density of states per eV and atom, smeared by 0.1 eV, against the energy in eV from the valence top. An orbital's share counts only what lies in the atoms' spheres. Energies with no states are left out. Columns: total, Zn s, Zn d, Br p, Ce f, La d, La f, Pb p, up, down.
-7.6: 0.23 0.00 0.20 0.01 0.00 0.00 0.00 0.00 0.11 0.11
-7.4: 1.35 0.00 1.22 0.05 0.00 0.00 0.00 0.00 0.67 0.67
-7.2: 2.15 0.00 1.98 0.05 0.00 0.00 0.00 0.00 1.08 1.08
-7.0: 1.05 0.00 0.97 0.02 0.00 0.00 0.00 0.00 0.52 0.52
-6.8: 0.22 0.00 0.21 0.00 0.00 0.00 0.00 0.00 0.11 0.11
-6.2: 0.01 0.00 0.00 0.00 0.00 0.00 0.00 0.00 0.00 0.00
-6.0: 0.13 0.02 0.01 0.05 0.00 0.00 0.00 0.00 0.07 0.07
-5.8: 0.22 0.04 0.01 0.08 0.00 0.00 0.00 0.00 0.11 0.11
-5.6: 0.44 0.07 0.01 0.16 0.00 0.00 0.00 0.00 0.22 0.22
-5.4: 0.19 0.03 0.00 0.07 0.00 0.00 0.00 0.00 0.10 0.10
-5.2: 0.01 0.00 0.00 0.00 0.00 0.00 0.00 0.00 0.00 0.00
-5.0: 0.03 0.00 0.00 0.01 0.00 0.00 0.00 0.00 0.01 0.02
-4.8: 0.45 0.00 0.01 0.20 0.00 0.00 0.00 0.01 0.23 0.23
-4.6: 0.86 0.00 0.01 0.38 0.00 0.01 0.00 0.02 0.43 0.43
-4.4: 0.94 0.00 0.01 0.42 0.00 0.01 0.00 0.02 0.47 0.47
-4.2: 1.03 0.00 0.01 0.48 0.00 0.01 0.00 0.02 0.52 0.52
-4.0: 1.08 0.00 0.01 0.51 0.00 0.01 0.00 0.02 0.54 0.54
-3.8: 1.04 0.00 0.01 0.50 0.00 0.01 0.00 0.01 0.52 0.52
-3.6: 1.08 0.00 0.02 0.54 0.00 0.01 0.00 0.01 0.54 0.54
-3.4: 1.18 0.00 0.02 0.60 0.00 0.01 0.00 0.01 0.59 0.59
-3.2: 1.25 0.00 0.02 0.66 0.00 0.01 0.00 0.01 0.62 0.62
-3.0: 1.33 0.00 0.02 0.72 0.00 0.01 0.00 0.01 0.66 0.66
-2.8: 1.39 0.00 0.02 0.77 0.00 0.01 0.00 0.01 0.69 0.69
-2.6: 1.54 0.00 0.02 0.88 0.00 0.01 0.00 0.01 0.77 0.77
-2.4: 1.58 0.00 0.02 0.93 0.00 0.01 0.00 0.01 0.79 0.79
-2.2: 1.53 0.00 0.02 0.92 0.00 0.00 0.00 0.01 0.76 0.76
-2.0: 1.44 0.00 0.02 0.88 0.00 0.00 0.00 0.01 0.72 0.72
-1.8: 1.33 0.00 0.01 0.82 0.00 0.00 0.00 0.01 0.66 0.66
-1.6: 0.80 0.00 0.01 0.50 0.00 0.00 0.00 0.01 0.40 0.40
-1.4: 0.12 0.00 0.00 0.07 0.00 0.00 0.00 0.00 0.06 0.06
-0.6: 0.01 0.00 0.00 0.00 0.01 0.00 0.00 0.00 0.00 0.01
-0.4: 0.07 0.00 0.00 0.00 0.06 0.00 0.00 0.00 0.00 0.07
-0.2: 0.02 0.00 0.00 0.00 0.01 0.00 0.00 0.00 0.01 0.01
0.0: 0.07 0.00 0.00 0.00 0.06 0.00 0.00 0.00 0.07 0.00
0.2: 0.01 0.00 0.00 0.00 0.01 0.00 0.00 0.00 0.01 0.00
0.6: 0.11 0.00 0.00 0.00 0.10 0.00 0.00 0.00 0.00 0.11
0.8: 0.14 0.00 0.00 0.00 0.13 0.00 0.00 0.00 0.00 0.14
1.0: 0.11 0.00 0.00 0.00 0.10 0.00 0.00 0.00 0.10 0.00
1.2: 0.15 0.00 0.00 0.00 0.14 0.00 0.00 0.00 0.14 0.01
1.4: 0.28 0.00 0.00 0.00 0.26 0.00 0.00 0.00 0.11 0.17
1.6: 0.45 0.00 0.00 0.00 0.41 0.00 0.00 0.00 0.37 0.07
1.8: 0.34 0.00 0.00 0.00 0.25 0.00 0.06 0.00 0.22 0.12
2.0: 1.71 0.01 0.00 0.01 0.41 0.01 1.11 0.01 0.72 0.99
2.2: 2.84 0.01 0.00 0.03 0.06 0.03 2.41 0.03 1.39 1.45
2.4: 0.98 0.02 0.00 0.03 0.02 0.03 0.59 0.06 0.49 0.49
2.6: 0.73 0.02 0.00 0.05 0.06 0.06 0.07 0.11 0.40 0.33
2.8: 0.78 0.02 0.00 0.06 0.02 0.10 0.04 0.12 0.39 0.39
3.0: 0.76 0.02 0.00 0.07 0.06 0.09 0.02 0.11 0.36 0.40
3.2: 0.66 0.02 0.00 0.07 0.02 0.09 0.02 0.09 0.32 0.34

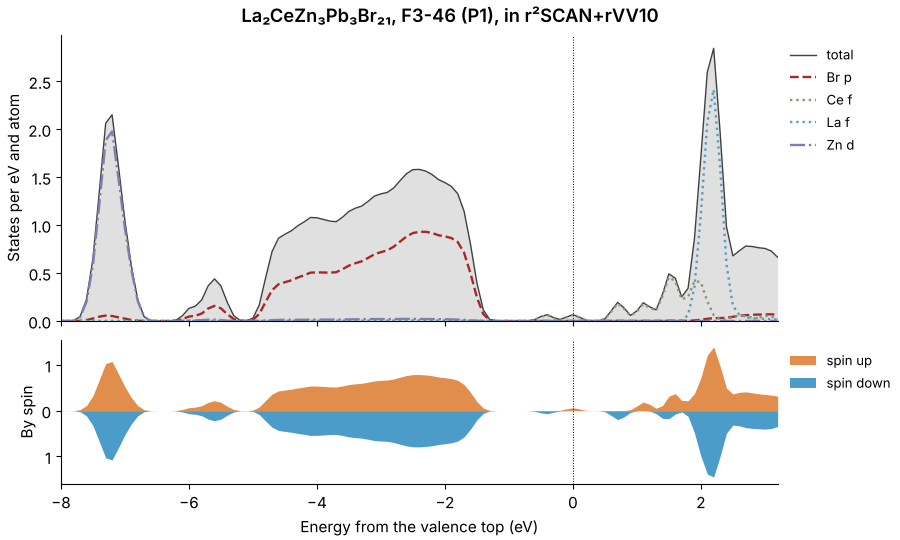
Density of states of F3-46, smeared by 0.1 eV. The gap on the k-mesh is 0.69 eV. The valence top has most weight on Ce f, and the conduction bottom on Ce f. No bands along a path were calculated for this cell of 60 atoms.

F3-514, an ordering of polymorph F3, has 60 atoms in the cell that was calculated.
Relaxed:
P1; a 10.472, b 12.194, c 15.781, α 67.4, β 78.0, γ 89.5
La 0.879 0.658 0.495
La 0.493 0.993 0.838
La 0.142 0.333 0.510
La 0.332 0.637 0.196
Ce 0.225 0.317 0.828
Ce 0.375 0.686 0.481
Zn 0.803 0.805 0.692
Zn 0.305 0.668 0.791
Zn 0.132 0.460 0.035
Zn 0.629 0.335 0.124
Zn 0.467 0.131 0.362
Zn 0.064 0.035 0.445
Pb 0.581 0.991 0.158
Pb 0.830 0.654 0.162
Pb 0.715 0.343 0.828
Pb 0.655 0.286 0.530
Pb 0.057 0.999 0.156
Pb 0.985 0.946 0.865
Br 0.770 0.081 0.786
Br 0.863 0.712 0.962
Br 0.612 0.776 0.811
Br 0.514 0.822 0.035
Br 0.007 0.880 0.703
Br 0.859 0.601 0.705
Br 0.947 0.247 0.893
Br 0.095 0.539 0.870
Br 0.489 0.268 0.736
Br 0.534 0.700 0.292
Br 0.685 0.456 0.961
Br 0.582 0.487 0.191
Br 0.360 0.785 0.626
Br 0.196 0.498 0.641
Br 0.105 0.746 0.122
Br 0.201 0.392 0.304
Br 0.942 0.434 0.153
Br 0.843 0.507 0.379
Br 0.332 0.546 0.043
Br 0.199 0.266 0.035
Br 0.285 0.892 0.223
Br 0.421 0.205 0.205
Br 0.835 0.938 0.063
Br 0.888 0.387 0.611
Br 0.046 0.122 0.288
Br 0.932 0.156 0.519
Br 0.435 0.496 0.817
Br 0.534 0.146 0.974
Br 0.422 0.412 0.468
Br 0.522 0.049 0.635
Br 0.270 0.105 0.483
Br 0.173 0.179 0.701
Br 0.664 0.215 0.373
Br 0.520 0.926 0.383
Br 0.597 0.584 0.559
Br 0.776 0.877 0.532
Br 0.161 0.607 0.401
Br 0.230 0.051 0.936
Br 0.116 0.827 0.484
Br 0.265 0.820 0.855
Br 0.772 0.174 0.153
Br 0.859 0.831 0.309
La has 8 Br at 2.92–3.51 Å; Ce has 8 Br at 2.89–3.45 Å; Zn has 4 Br at 2.35–2.59 Å; Pb has 6 to 8 Br at 2.84–3.48 Å (uncounted ones from 3.44).
By those neighbours, the La polyhedra share corners and edges with one another and form isolated groups; the Ce polyhedra share corners with one another and form isolated groups; the Zn polyhedra share corners with one another and form isolated groups; the Pb polyhedra share corners and edges with one another and form sheets. All the bonds between cations and anions together form a three-dimensional network.
Volume 30.24 Å³/atom. Energy +8.9 meV/atom above DFT's lowest, where the learned potential had +10.4 above its own lowest of these.
On the final k-mesh, 3×2×2, the largest force is 0.043 eV/Å.
The gap is 0.91 eV, and direct to within 0.005 eV.
The valence top lies at k = (0.000, 0.500, 0.000) in the calculated cell's axes in the up spin, and is 99% Ce f. Its inverse masses along x, y and z are 0.01, 0.00 and 0.00 per electron mass.
The conduction bottom lies at k = (0.000, 0.000, 0.000) in the calculated cell's axes in the up spin, and is 98% Ce f. Its inverse masses along x, y and z are 0.02, 0.04 and 0.01 per electron mass.
The net moment's size is 2.00 μB for the 60 atoms, with Ce 0.91 in the atoms' spheres.
The relaxation and the bands in r²SCAN+rVV10 took 14244 s on 60 CPU cores (Intel(R) Xeon(R) Processor), not counting earlier runs of it.

S1218, an ordered state, has 60 atoms in the cell that was calculated.
Relaxed:
P1; a 11.613, b 12.778, c 13.088, α 80.7, β 85.8, γ 79.3
La 0.496 0.360 0.446
La 0.115 0.568 0.569
La 0.996 0.360 0.946
La 0.614 0.568 0.069
Ce 0.996 0.021 0.943
Ce 0.498 0.021 0.443
Zn 0.839 0.134 0.453
Zn 0.836 0.464 0.453
Zn 0.837 0.802 0.454
Zn 0.338 0.134 0.953
Zn 0.336 0.464 0.953
Zn 0.337 0.803 0.954
Pb 0.487 0.693 0.458
Pb 0.125 0.903 0.568
Pb 0.125 0.226 0.566
Pb 0.986 0.693 0.957
Pb 0.624 0.903 0.068
Pb 0.625 0.226 0.066
Br 0.681 0.505 0.334
Br 0.807 0.958 0.549
Br 0.294 0.364 0.616
Br 0.989 0.731 0.693
Br 0.539 0.110 0.895
Br 0.548 0.156 0.594
Br 0.321 0.903 0.383
Br 0.181 0.853 0.836
Br 0.806 0.288 0.550
Br 0.294 0.692 0.621
Br 0.487 0.068 0.202
Br 0.041 0.445 0.402
Br 0.553 0.484 0.600
Br 0.325 0.230 0.383
Br 0.177 0.180 0.837
Br 0.813 0.621 0.547
Br 0.800 0.030 0.117
Br 0.985 0.404 0.700
Br 0.041 0.769 0.399
Br 0.552 0.828 0.600
Br 0.311 0.562 0.388
Br 0.180 0.505 0.834
Br 0.308 0.958 0.050
Br 0.794 0.364 0.116
Br 0.489 0.730 0.194
Br 0.040 0.110 0.395
Br 0.047 0.157 0.094
Br 0.819 0.904 0.883
Br 0.681 0.853 0.336
Br 0.304 0.289 0.050
Br 0.794 0.693 0.120
Br 0.987 0.067 0.701
Br 0.540 0.445 0.901
Br 0.052 0.485 0.099
Br 0.825 0.231 0.882
Br 0.677 0.181 0.337
Br 0.312 0.621 0.047
Br 0.301 0.030 0.617
Br 0.485 0.404 0.200
Br 0.541 0.769 0.899
Br 0.052 0.829 0.099
Br 0.811 0.562 0.887
La has 8 or 9 Br at 2.94–3.55 Å; Ce has 8 Br at 2.93–3.27 Å; Zn has 4 Br at 2.38–2.50 Å; Pb has 7 or 8 Br at 2.93–3.56 Å (uncounted ones from 3.57).
By those neighbours, the La polyhedra share edges with one another and form chains; no two Ce share an anion; the Zn polyhedra share corners with one another and form chains; the Pb polyhedra share edges and faces with one another and form chains. All the bonds between cations and anions together form a three-dimensional network.
Volume 31.35 Å³/atom. Energy +12.8 meV/atom above DFT's lowest, where the learned potential had +12.9 above its own lowest of these.
On the final k-mesh, 2×2×2, the largest force is 0.046 eV/Å.
The gap is 1.08 eV, and direct to within 0.005 eV.
The valence top lies at k = (0.500, 0.000, 0.500) in the calculated cell's axes in the up spin, and is 98% Ce f, 2-fold degenerate or nearly so. Its inverse masses along x, y and z, as a mean over those bands, are 0.02, 0.01 and 0.01 per electron mass.
The conduction bottom lies at k = (0.500, 0.500, 0.500) in the calculated cell's axes in the up spin, and is 98% Ce f. Its inverse masses along x, y and z are 0.04, 0.01 and 0.03 per electron mass.
The net moment's size is 2.00 μB for the 60 atoms, with Ce 0.91 in the atoms' spheres.
The relaxation and the bands in r²SCAN+rVV10 took 284.5 CPU core-hours.

S335, an ordered state, has 60 atoms in the cell that was calculated.
The relaxation didn't finish. Its last structure:
P1; a 10.342, b 14.127, c 14.600, α 108.9, β 99.7, γ 105.7
La 0.433 0.283 0.783
La 0.979 0.305 0.807
La 0.768 0.950 0.449
La 0.314 0.972 0.473
Ce 0.101 0.617 0.117
Ce 0.644 0.637 0.138
Zn 0.665 0.128 0.988
Zn 0.534 0.671 0.813
Zn 0.332 0.462 0.320
Zn 0.201 0.004 0.146
Zn 0.999 0.794 0.654
Zn 0.868 0.338 0.480
Pb 0.886 0.619 0.795
Pb 0.263 0.232 0.059
Pb 0.553 0.951 0.127
Pb 0.928 0.565 0.391
Pb 0.220 0.286 0.461
Pb 0.597 0.899 0.725
Br 0.486 0.950 0.915
Br 0.427 0.135 0.170
Br 0.818 0.123 0.879
Br 0.560 0.499 0.744
Br 0.860 0.675 0.024
Br 0.417 0.050 0.704
Br 0.828 0.506 0.159
Br 0.450 0.220 0.565
Br 0.846 0.388 0.649
Br 0.529 0.242 0.981
Br 0.380 0.696 0.690
Br 0.783 0.142 0.148
Br 0.428 0.455 0.962
Br 0.746 0.370 0.863
Br 0.153 0.284 0.249
Br 0.094 0.468 0.504
Br 0.485 0.456 0.212
Br 0.228 0.832 0.078
Br 0.527 0.008 0.355
Br 0.082 0.385 0.038
Br 0.496 0.836 0.492
Br 0.115 0.553 0.900
Br 0.513 0.720 0.982
Br 0.194 0.574 0.312
Br 0.047 0.028 0.024
Br 0.449 0.476 0.480
Br 0.099 0.789 0.294
Br 0.412 0.701 0.195
Br 0.819 0.617 0.582
Br 0.761 0.802 0.838
Br 0.151 0.789 0.545
Br 0.895 0.166 0.411
Br 0.193 0.342 0.690
Br 0.751 0.717 0.368
Br 0.162 0.170 0.826
Br 0.782 0.884 0.230
Br 0.180 0.054 0.316
Br 0.863 0.908 0.646
Br 0.712 0.361 0.358
Br 0.116 0.808 0.814
Br 0.762 0.121 0.628
Br 0.081 0.037 0.531
La has 8 Br at 2.95–3.26 Å; Ce has 8 Br at 2.91–3.24 Å; Zn has 4 Br at 2.37–2.44 Å; Pb has 7 Br at 2.95–3.27 Å.
By those neighbours, the La polyhedra share corners and edges with one another and form chains; the Ce polyhedra share corners and edges with one another and form chains; no two Zn share an anion; the Pb polyhedra share corners with one another and form chains. All the bonds between cations and anions together form a three-dimensional network.
Volume 31.06 Å³/atom. Energy +4.1 meV/atom above DFT's lowest, where the learned potential had +4.2 above its own lowest of these.
On the final k-mesh, 3×2×2, the largest force is 0.116 eV/Å.
The gap is 1.03 eV, and direct to within 0.005 eV.
The valence top lies at k = (0.000, 0.500, 0.500) in the calculated cell's axes in the up spin, and is 98% Ce f. Its inverse masses along x, y and z are 0.02, 0.01 and 0.01 per electron mass.
The conduction bottom lies at k = (0.333, 0.500, 0.500) in the calculated cell's axes in the up spin, and is 99% Ce f. Its inverse masses along x, y and z are 0.02, 0.01 and 0.01 per electron mass.
The net moment's size is 2.00 μB for the 60 atoms, with Ce 0.91 in the atoms' spheres.
The relaxation and the bands in r²SCAN+rVV10 took 5536 s on 60 CPU cores (AMD EPYC), not counting earlier runs of it.

S375, an ordered state, has 60 atoms in the cell that was calculated.
The relaxation didn't finish. Its last structure:
P1; a 10.463, b 12.095, c 15.664, α 68.0, β 77.6, γ 89.5
La 0.215 0.317 0.832
La 0.482 0.993 0.848
La 0.323 0.641 0.204
La 0.807 0.670 0.177
Ce 0.893 0.657 0.498
Ce 0.160 0.332 0.513
Zn 0.804 0.801 0.704
Zn 0.296 0.667 0.800
Zn 0.122 0.464 0.043
Zn 0.613 0.339 0.123
Zn 0.491 0.080 0.467
Zn 0.979 0.010 0.456
Pb 0.394 0.683 0.499
Pb 0.708 0.342 0.831
Pb 0.554 0.020 0.174
Pb 0.667 0.300 0.528
Pb 0.051 0.005 0.163
Pb 0.968 0.952 0.872
Br 0.761 0.081 0.785
Br 0.849 0.716 0.973
Br 0.601 0.779 0.812
Br 0.501 0.823 0.036
Br 0.004 0.884 0.710
Br 0.864 0.604 0.706
Br 0.932 0.242 0.899
Br 0.084 0.541 0.877
Br 0.480 0.262 0.740
Br 0.541 0.716 0.281
Br 0.682 0.462 0.958
Br 0.580 0.497 0.191
Br 0.347 0.789 0.635
Br 0.196 0.491 0.644
Br 0.091 0.745 0.129
Br 0.201 0.395 0.307
Br 0.930 0.448 0.160
Br 0.838 0.515 0.375
Br 0.324 0.549 0.049
Br 0.182 0.268 0.041
Br 0.273 0.893 0.228
Br 0.413 0.213 0.198
Br 0.818 0.936 0.075
Br 0.900 0.393 0.606
Br 0.030 0.126 0.291
Br 0.935 0.163 0.524
Br 0.425 0.496 0.823
Br 0.533 0.145 0.973
Br 0.435 0.414 0.467
Br 0.527 0.053 0.628
Br 0.266 0.115 0.482
Br 0.165 0.174 0.709
Br 0.673 0.224 0.377
Br 0.526 0.934 0.394
Br 0.614 0.579 0.571
Br 0.768 0.879 0.538
Br 0.160 0.604 0.407
Br 0.220 0.051 0.944
Br 0.104 0.835 0.485
Br 0.256 0.824 0.862
Br 0.768 0.186 0.154
Br 0.854 0.824 0.314
La has 8 Br at 2.94–3.43 Å; Ce has 8 Br at 2.91–3.37 Å; Zn has 4 Br at 2.36–2.53 Å; Pb has 5 to 7 Br at 2.83–3.41 Å (uncounted ones from 3.46).
By those neighbours, the La polyhedra share corners and edges with one another and form chains; the Ce polyhedra share edges with one another and form isolated groups; the Zn polyhedra share corners with one another and form isolated groups; the Pb polyhedra share corners and edges with one another and form chains. All the bonds between cations and anions together form a three-dimensional network.
Volume 29.82 Å³/atom. Energy +5.4 meV/atom above DFT's lowest, where the learned potential had +4.5 above its own lowest of these.
On the final k-mesh, 2×1×1, the largest force is 0.239 eV/Å.
The gap is 0.90 eV, and direct.
The valence top lies at k = (0.500, 0.000, 0.000) in the calculated cell's axes in the up spin, and is 99% Ce f. Its inverse masses along x, y and z are 0.00, 0.00 and 0.00 per electron mass.
The conduction bottom lies at k = (0.500, 0.000, 0.000) in the calculated cell's axes in the up spin, and is 99% Ce f. Its inverse masses along x, y and z are 0.02, -0.06 and 0.00 per electron mass.
The net moment's size is 2.00 μB for the 60 atoms, with Ce 0.91 in the atoms' spheres.
The relaxation and the bands in r²SCAN+rVV10 took 11314 s on 60 CPU cores (Intel(R) Xeon(R) Processor), not counting earlier runs of it.

S391, an ordered state of polymorph S375, has 60 atoms in the cell that was calculated.
The relaxation didn't finish. Its last structure:
P1; a 10.461, b 12.099, c 15.672, α 68.0, β 77.5, γ 89.5
La 0.212 0.308 0.836
La 0.479 0.985 0.852
La 0.321 0.633 0.208
La 0.890 0.649 0.502
Ce 0.804 0.662 0.180
Ce 0.157 0.322 0.517
Zn 0.801 0.792 0.709
Zn 0.293 0.658 0.804
Zn 0.119 0.456 0.047
Zn 0.611 0.331 0.127
Zn 0.488 0.071 0.471
Zn 0.977 0.002 0.460
Pb 0.392 0.674 0.503
Pb 0.705 0.333 0.836
Pb 0.552 0.011 0.178
Pb 0.664 0.292 0.532
Pb 0.048 0.996 0.167
Pb 0.965 0.944 0.876
Br 0.758 0.072 0.789
Br 0.846 0.706 0.978
Br 0.598 0.770 0.816
Br 0.498 0.815 0.040
Br 0.002 0.875 0.715
Br 0.860 0.595 0.711
Br 0.929 0.232 0.903
Br 0.081 0.532 0.882
Br 0.477 0.253 0.744
Br 0.541 0.707 0.284
Br 0.679 0.453 0.962
Br 0.579 0.489 0.195
Br 0.345 0.781 0.639
Br 0.193 0.482 0.648
Br 0.087 0.735 0.135
Br 0.199 0.386 0.311
Br 0.927 0.440 0.164
Br 0.833 0.507 0.377
Br 0.321 0.541 0.053
Br 0.179 0.260 0.045
Br 0.271 0.884 0.231
Br 0.411 0.205 0.202
Br 0.816 0.925 0.080
Br 0.897 0.383 0.610
Br 0.029 0.118 0.295
Br 0.933 0.154 0.528
Br 0.422 0.487 0.827
Br 0.530 0.137 0.977
Br 0.433 0.406 0.470
Br 0.524 0.045 0.631
Br 0.264 0.107 0.486
Br 0.163 0.165 0.713
Br 0.671 0.215 0.381
Br 0.524 0.925 0.398
Br 0.609 0.569 0.577
Br 0.766 0.871 0.543
Br 0.159 0.595 0.411
Br 0.217 0.042 0.948
Br 0.103 0.828 0.489
Br 0.253 0.814 0.866
Br 0.766 0.177 0.158
Br 0.850 0.817 0.317
La has 8 Br at 2.94–3.28 Å; Ce has 8 Br at 2.91–3.44 Å; Zn has 4 Br at 2.36–2.53 Å; Pb has 5 to 7 Br at 2.83–3.41 Å (uncounted ones from 3.46).
By those neighbours, the La polyhedra share corners and edges with one another and form isolated groups; no two Ce share an anion; the Zn polyhedra share corners with one another and form isolated groups; the Pb polyhedra share corners and edges with one another and form chains. All the bonds between cations and anions together form a three-dimensional network.
Volume 29.82 Å³/atom. Energy +5.5 meV/atom above DFT's lowest, where the learned potential had +4.7 above its own lowest of these.
On the final k-mesh, 2×1×1, the largest force is 0.239 eV/Å.
The gap is 1.05 eV, and direct to within 0.005 eV.
The valence top lies at k = (0.500, 0.000, 0.000) in the calculated cell's axes in the up spin, and is 99% Ce f.
The conduction bottom lies at k = (0.000, 0.000, 0.000) in the calculated cell's axes in the up spin, and is 98% Ce f.
The net moment's size is 2.00 μB for the 60 atoms, with Ce 0.91 in the atoms' spheres.
The relaxation and the bands in r²SCAN+rVV10 took 29036 s on 60 CPU cores (Intel(R) Xeon(R) Processor), not counting earlier runs of it.

S432, an ordered state, has 60 atoms in the cell that was calculated.
Its relaxation, from the learned potential's structure, with the volume in Å³/atom, the pressure in GPa, the largest force in eV/Å and the energy in meV/atom above the last step's:
29.753 +0.72 0.235 +1.89
30.346 +0.21 0.217 +1.44
30.205 +0.02 0.169 -0.26
30.131 +0.02 0.083 -0.23
30.164 -0.01 0.196 -0.30
30.300 -0.02 0.236 +0.37
30.217 +0.02 0.047 -0.30
30.260 -0.02 0.083 -0.24
30.258 -0.03 0.107 -0.24
30.328 -0.04 0.270 +0.50
30.263 -0.03 0.064 -0.16
30.164 +0.01 0.143 +0.08
30.771 -0.45 0.193 +0.95
30.175 +0.03 0.071 -0.01
30.248 0.00 0.214 +0.10
30.101 +0.09 0.122 0.00
The relaxation didn't finish. Its last structure:
P1; a 10.430, b 12.093, c 15.922, α 112.2, β 101.5, γ 91.6
La 0.312 0.143 0.797
La 0.010 0.836 0.850
La 0.882 0.827 0.497
La 0.986 0.158 0.135
Ce 0.345 0.824 0.510
Ce 0.652 0.142 0.462
Zn 0.815 0.453 0.211
Zn 0.271 0.536 0.203
Zn 0.127 0.458 0.855
Zn 0.500 0.499 0.904
Zn 0.467 0.456 0.526
Zn 0.834 0.498 0.575
Pb 0.211 0.821 0.163
Pb 0.477 0.164 0.147
Pb 0.691 0.825 0.169
Pb 0.548 0.818 0.839
Pb 0.798 0.174 0.818
Pb 0.145 0.167 0.472
Br 0.753 0.127 0.207
Br 0.845 0.322 0.053
Br 0.587 0.410 0.200
Br 0.499 0.139 0.959
Br 0.998 0.396 0.296
Br 0.837 0.675 0.284
Br 0.930 0.878 0.111
Br 0.073 0.593 0.132
Br 0.492 0.996 0.274
Br 0.509 0.986 0.703
Br 0.686 0.581 0.026
Br 0.546 0.303 0.796
Br 0.105 0.687 0.508
Br 0.183 0.868 0.357
Br 0.075 0.132 0.870
Br 0.168 0.310 0.712
Br 0.905 0.415 0.859
Br 0.827 0.122 0.624
Br 0.321 0.410 0.953
Br 0.162 0.678 0.938
Br 0.251 0.877 0.783
Br 0.409 0.583 0.796
Br 0.817 0.006 0.938
Br 0.861 0.988 0.385
Br 0.022 0.591 0.695
Br 0.887 0.302 0.472
Br 0.429 0.667 0.176
Br 0.504 0.867 0.024
Br 0.419 0.127 0.537
Br 0.513 0.312 0.384
Br 0.244 0.414 0.530
Br 0.179 0.132 0.289
Br 0.659 0.409 0.625
Br 0.495 0.675 0.606
Br 0.592 0.864 0.449
Br 0.749 0.587 0.467
Br 0.146 0.999 0.598
Br 0.184 0.998 0.039
Br 0.346 0.582 0.366
Br 0.235 0.315 0.133
Br 0.776 0.686 0.841
Br 0.844 0.866 0.687
La has 8 Br at 2.93–3.51 Å; Ce has 7 or 8 Br at 2.90–3.32 Å; Zn has 4 Br at 2.34–2.52 Å; Pb has 6 to 8 Br at 2.87–3.49 Å (uncounted ones from 3.45).
By those neighbours, the La polyhedra share corners and edges with one another and form isolated groups; the Ce polyhedra share corners with one another and form isolated groups; the Zn polyhedra share corners with one another and form isolated groups; the Pb polyhedra share corners, edges and faces with one another and form chains. All the bonds between cations and anions together form a three-dimensional network.

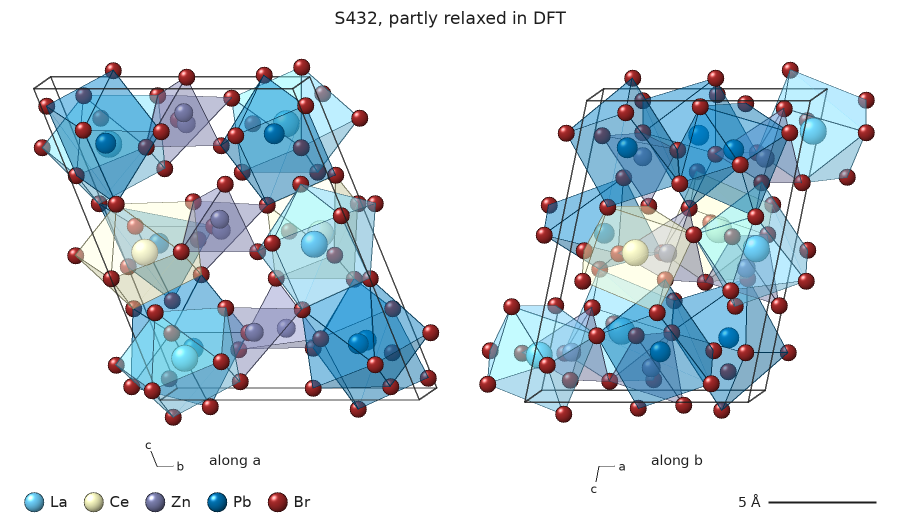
S432, partly relaxed in DFT, seen along a (left) and along b (right), with its conventional cell outlined. Polyhedra are drawn round La, Ce, Zn and Pb.

Volume 30.17 Å³/atom. Energy +4.0 meV/atom above DFT's lowest, where the learned potential had +5.1 above its own lowest of these.
On the final k-mesh, 2×1×1, the largest force is 0.062 eV/Å.
The gap is 1.01 eV, and direct.
The valence top lies at k = (0.500, 0.000, 0.000) in the calculated cell's axes in the up spin, and is 99% Ce f. Its inverse masses along x, y and z are 0.00, 0.00 and -0.01 per electron mass.
The conduction bottom lies at k = (0.500, 0.000, 0.000) in the calculated cell's axes in the up spin, and is 99% Ce f. Its inverse masses along x, y and z are 0.03, 0.01 and 0.01 per electron mass.
The net moment's size is 2.00 μB for the 60 atoms, with Ce 0.91 in the atoms' spheres.
The relaxation and the bands in r²SCAN+rVV10 took 12533 s on 60 CPU cores (AMD EPYC), not counting earlier runs of it.
The density of states per eV and atom, smeared by 0.1 eV, against the energy in eV from the valence top. An orbital's share counts only what lies in the atoms' spheres. Energies with no states are left out. Columns: total, Zn s, Zn d, Br p, La d, La f, Ce d, Ce f, Pb s, Pb p, up, down.
-8.0: 0.17 0.00 0.01 0.01 0.00 0.00 0.00 0.00 0.10 0.00 0.09 0.09
-7.8: 0.02 0.00 0.00 0.00 0.00 0.00 0.00 0.00 0.01 0.00 0.01 0.01
-7.4: 0.01 0.00 0.01 0.00 0.00 0.00 0.00 0.00 0.00 0.00 0.01 0.01
-7.2: 0.63 0.00 0.57 0.02 0.00 0.00 0.00 0.00 0.00 0.00 0.32 0.32
-7.0: 2.19 0.00 1.99 0.06 0.00 0.00 0.00 0.00 0.01 0.00 1.09 1.09
-6.8: 1.73 0.00 1.60 0.04 0.00 0.00 0.00 0.00 0.00 0.00 0.87 0.87
-6.6: 0.42 0.00 0.39 0.01 0.00 0.00 0.00 0.00 0.00 0.00 0.21 0.21
-6.4: 0.01 0.00 0.01 0.00 0.00 0.00 0.00 0.00 0.00 0.00 0.00 0.00
-5.8: 0.01 0.00 0.00 0.01 0.00 0.00 0.00 0.00 0.00 0.00 0.01 0.01
-5.6: 0.24 0.04 0.01 0.09 0.00 0.00 0.00 0.00 0.00 0.00 0.12 0.12
-5.4: 0.45 0.07 0.01 0.16 0.00 0.00 0.00 0.00 0.00 0.00 0.23 0.23
-5.2: 0.21 0.03 0.01 0.08 0.00 0.00 0.00 0.00 0.00 0.00 0.11 0.11
-5.0: 0.08 0.01 0.00 0.03 0.00 0.00 0.00 0.00 0.00 0.00 0.04 0.04
-4.8: 0.01 0.00 0.00 0.00 0.00 0.00 0.00 0.00 0.00 0.00 0.00 0.00
-4.6: 0.33 0.00 0.00 0.14 0.00 0.00 0.00 0.00 0.00 0.01 0.17 0.16
-4.4: 0.86 0.00 0.01 0.38 0.01 0.00 0.00 0.00 0.00 0.02 0.43 0.43
-4.2: 0.88 0.00 0.01 0.40 0.01 0.00 0.00 0.00 0.00 0.02 0.44 0.44
-4.0: 1.02 0.00 0.01 0.47 0.01 0.00 0.00 0.00 0.00 0.02 0.51 0.51
-3.8: 1.11 0.00 0.02 0.52 0.01 0.00 0.00 0.00 0.00 0.02 0.55 0.55
-3.6: 1.01 0.00 0.01 0.49 0.01 0.00 0.00 0.00 0.00 0.01 0.51 0.51
-3.4: 0.98 0.00 0.01 0.48 0.01 0.00 0.01 0.00 0.00 0.01 0.49 0.49
-3.2: 1.12 0.00 0.01 0.57 0.01 0.00 0.01 0.00 0.01 0.01 0.56 0.56
-3.0: 1.19 0.00 0.02 0.62 0.01 0.00 0.01 0.00 0.01 0.01 0.59 0.59
-2.8: 1.40 0.00 0.02 0.75 0.01 0.00 0.01 0.00 0.01 0.01 0.70 0.70
-2.6: 1.44 0.00 0.02 0.80 0.01 0.00 0.01 0.00 0.01 0.01 0.72 0.72
-2.4: 1.48 0.00 0.02 0.84 0.01 0.00 0.00 0.00 0.01 0.01 0.74 0.74
-2.2: 1.46 0.00 0.02 0.85 0.01 0.00 0.00 0.00 0.01 0.01 0.73 0.73
-2.0: 1.58 0.00 0.02 0.94 0.00 0.00 0.00 0.00 0.02 0.01 0.79 0.79
-1.8: 1.47 0.00 0.02 0.89 0.00 0.00 0.00 0.00 0.03 0.01 0.73 0.73
-1.6: 1.47 0.00 0.02 0.91 0.00 0.00 0.00 0.00 0.03 0.01 0.73 0.74
-1.4: 1.03 0.00 0.01 0.64 0.00 0.00 0.00 0.00 0.03 0.00 0.51 0.52
-1.2: 0.16 0.00 0.00 0.10 0.00 0.00 0.00 0.00 0.00 0.00 0.08 0.08
-0.2: 0.03 0.00 0.00 0.00 0.00 0.00 0.00 0.03 0.00 0.00 0.03 0.00
0.0: 0.13 0.00 0.00 0.00 0.00 0.00 0.00 0.12 0.00 0.00 0.13 0.00
0.2: 0.01 0.00 0.00 0.00 0.00 0.00 0.00 0.01 0.00 0.00 0.01 0.00
0.8: 0.01 0.00 0.00 0.00 0.00 0.00 0.00 0.01 0.00 0.00 0.01 0.00
1.0: 0.25 0.00 0.00 0.00 0.00 0.00 0.00 0.24 0.00 0.00 0.25 0.00
1.2: 0.23 0.00 0.00 0.00 0.00 0.00 0.00 0.21 0.00 0.00 0.23 0.00
1.4: 0.01 0.00 0.00 0.00 0.00 0.00 0.00 0.01 0.00 0.00 0.01 0.00
1.6: 0.05 0.00 0.00 0.00 0.00 0.00 0.00 0.04 0.00 0.00 0.04 0.01
1.8: 0.65 0.00 0.00 0.00 0.00 0.00 0.00 0.60 0.00 0.00 0.35 0.30
2.0: 0.79 0.00 0.00 0.01 0.00 0.05 0.00 0.68 0.00 0.00 0.13 0.66
2.2: 1.28 0.00 0.00 0.01 0.01 1.06 0.00 0.07 0.00 0.01 0.61 0.66
2.4: 2.17 0.01 0.00 0.02 0.02 1.87 0.00 0.01 0.00 0.03 1.08 1.09
2.6: 1.50 0.01 0.00 0.03 0.03 1.09 0.02 0.01 0.00 0.06 0.76 0.74
2.8: 0.81 0.02 0.00 0.05 0.06 0.13 0.03 0.04 0.00 0.12 0.39 0.42
3.0: 0.81 0.02 0.00 0.06 0.08 0.04 0.04 0.09 0.00 0.12 0.36 0.45
3.2: 0.79 0.02 0.00 0.07 0.10 0.03 0.05 0.02 0.00 0.12 0.40 0.39

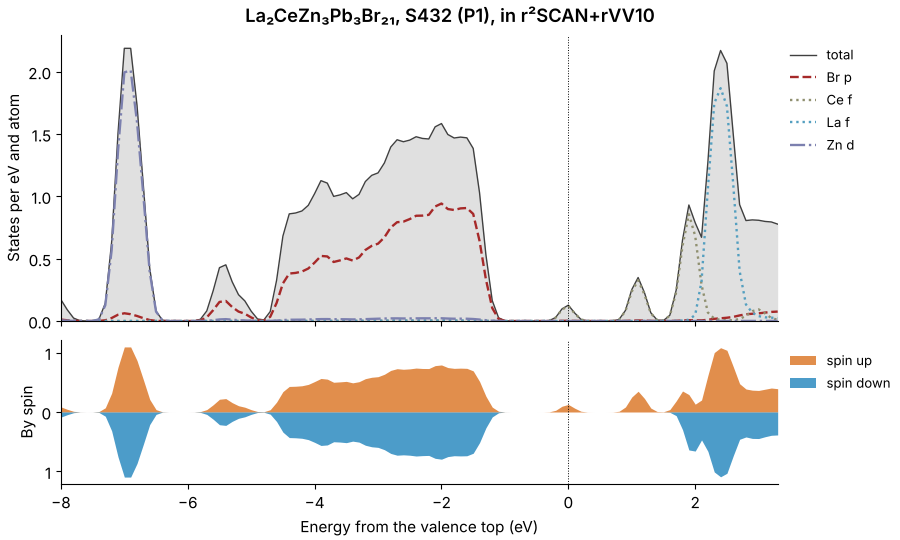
Density of states of S432, smeared by 0.1 eV. The gap on the k-mesh is 1.01 eV. The valence top has most weight on Ce f, and the conduction bottom on Ce f. No bands along a path were calculated for this cell of 60 atoms.

S433, an ordered state of polymorph S432, has 60 atoms in the cell that was calculated.
Relaxed:
P1; a 10.436, b 12.079, c 15.926, α 112.1, β 101.4, γ 91.6
La 0.345 0.827 0.511
La 0.313 0.144 0.798
La 0.010 0.836 0.850
La 0.882 0.827 0.496
Ce 0.650 0.142 0.460
Ce 0.985 0.158 0.135
Zn 0.816 0.452 0.211
Zn 0.271 0.536 0.203
Zn 0.127 0.458 0.856
Zn 0.500 0.500 0.904
Zn 0.467 0.456 0.528
Zn 0.834 0.497 0.574
Pb 0.210 0.820 0.162
Pb 0.476 0.164 0.146
Pb 0.691 0.824 0.169
Pb 0.549 0.819 0.840
Pb 0.798 0.173 0.816
Pb 0.143 0.166 0.470
Br 0.753 0.128 0.205
Br 0.846 0.321 0.053
Br 0.586 0.410 0.200
Br 0.500 0.139 0.959
Br 0.999 0.395 0.295
Br 0.837 0.674 0.284
Br 0.929 0.878 0.111
Br 0.074 0.592 0.131
Br 0.492 0.997 0.274
Br 0.511 0.988 0.705
Br 0.687 0.581 0.026
Br 0.546 0.304 0.796
Br 0.104 0.686 0.508
Br 0.181 0.868 0.356
Br 0.075 0.133 0.870
Br 0.169 0.311 0.713
Br 0.905 0.415 0.858
Br 0.826 0.124 0.623
Br 0.321 0.411 0.954
Br 0.162 0.678 0.938
Br 0.252 0.877 0.782
Br 0.409 0.585 0.796
Br 0.818 0.007 0.939
Br 0.861 0.988 0.384
Br 0.022 0.591 0.695
Br 0.887 0.302 0.471
Br 0.428 0.668 0.176
Br 0.504 0.867 0.025
Br 0.418 0.124 0.536
Br 0.513 0.313 0.385
Br 0.245 0.414 0.530
Br 0.177 0.133 0.287
Br 0.660 0.408 0.625
Br 0.496 0.675 0.607
Br 0.594 0.864 0.448
Br 0.748 0.587 0.467
Br 0.145 0.000 0.599
Br 0.183 0.999 0.038
Br 0.347 0.581 0.366
Br 0.234 0.314 0.133
Br 0.776 0.686 0.841
Br 0.844 0.867 0.687
La has 7 or 8 Br at 2.93–3.51 Å (uncounted ones from 3.52); Ce has 8 Br at 2.93–3.31 Å; Zn has 4 Br at 2.35–2.52 Å; Pb has 7 or 8 Br at 2.88–3.48 Å (uncounted ones from 3.52).
By those neighbours, the La polyhedra share corners and edges with one another and form chains; no two Ce share an anion; the Zn polyhedra share corners with one another and form isolated groups; the Pb polyhedra share corners and edges with one another and form chains. All the bonds between cations and anions together form a three-dimensional network.
Volume 30.18 Å³/atom. Energy +4.6 meV/atom above DFT's lowest, where the learned potential had +5.1 above its own lowest of these.
On the final k-mesh, 3×2×2, the largest force is 0.052 eV/Å.
The gap is 0.91 eV, and the smallest direct one 1.06 eV.
The valence top lies at k = (0.333, 0.000, 0.500) in the calculated cell's axes in the up spin, and is 98% Ce f. Its inverse masses along x, y and z are 0.01, 0.01 and 0.00 per electron mass.
The conduction bottom lies at k = (0.000, 0.000, 0.000) in the calculated cell's axes in the down spin, and is 99% Ce f. Its inverse masses along x, y and z are 0.01, 0.00 and 0.00 per electron mass.
The net moment's size is 0.00 μB for the 60 atoms, with Ce -0.91 to 0.91 in the atoms' spheres.
The relaxation and the bands in r²SCAN+rVV10 took 18785 s on 60 CPU cores (AMD EPYC), not counting earlier runs of it.

S442, an ordered state, has 60 atoms in the cell that was calculated.
The relaxation didn't finish. Its last structure:
P1; a 10.383, b 12.217, c 15.844, α 111.7, β 101.7, γ 91.4
La 0.340 0.826 0.505
La 0.310 0.142 0.791
La 0.008 0.827 0.840
La 0.877 0.847 0.495
Ce 0.648 0.142 0.453
Ce 0.973 0.136 0.116
Zn 0.783 0.492 0.289
Zn 0.154 0.495 0.225
Zn 0.125 0.453 0.852
Zn 0.494 0.493 0.900
Zn 0.459 0.454 0.517
Zn 0.832 0.490 0.567
Pb 0.209 0.812 0.154
Pb 0.471 0.162 0.141
Pb 0.661 0.809 0.158
Pb 0.543 0.806 0.826
Pb 0.795 0.185 0.836
Pb 0.140 0.166 0.463
Br 0.749 0.137 0.201
Br 0.846 0.301 0.036
Br 0.580 0.409 0.183
Br 0.497 0.137 0.952
Br 0.990 0.405 0.286
Br 0.835 0.687 0.289
Br 0.923 0.880 0.106
Br 0.059 0.589 0.125
Br 0.482 0.002 0.266
Br 0.506 0.984 0.696
Br 0.686 0.577 0.018
Br 0.541 0.301 0.789
Br 0.095 0.692 0.501
Br 0.176 0.873 0.351
Br 0.070 0.121 0.858
Br 0.165 0.309 0.707
Br 0.898 0.412 0.847
Br 0.817 0.113 0.613
Br 0.316 0.405 0.950
Br 0.157 0.670 0.931
Br 0.248 0.872 0.773
Br 0.405 0.578 0.790
Br 0.808 0.989 0.923
Br 0.855 0.993 0.373
Br 0.021 0.586 0.684
Br 0.882 0.302 0.460
Br 0.430 0.675 0.164
Br 0.501 0.872 0.015
Br 0.416 0.126 0.529
Br 0.507 0.314 0.374
Br 0.239 0.413 0.522
Br 0.166 0.139 0.281
Br 0.654 0.406 0.616
Br 0.494 0.670 0.595
Br 0.585 0.861 0.436
Br 0.745 0.582 0.455
Br 0.144 0.002 0.592
Br 0.181 0.990 0.029
Br 0.340 0.586 0.352
Br 0.211 0.303 0.127
Br 0.774 0.677 0.830
Br 0.837 0.853 0.675
La has 7 or 8 Br at 2.91–3.54 Å (uncounted ones from 3.59); Ce has 8 Br at 2.91–3.37 Å; Zn has 4 Br at 2.34–2.57 Å; Pb has 6 to 8 Br at 2.84–3.43 Å (uncounted ones from 3.42).
By those neighbours, the La polyhedra share corners and edges with one another and form chains; no two Ce share an anion; the Zn polyhedra share corners with one another and form isolated groups; the Pb polyhedra share corners and edges with one another and form isolated groups and chains. All the bonds between cations and anions together form a three-dimensional network.
Volume 30.31 Å³/atom. Energy +4.7 meV/atom above DFT's lowest, where the learned potential had +5.3 above its own lowest of these.
On the final k-mesh, 2×1×1, the largest force is 0.052 eV/Å.
The gap is 0.79 eV, and direct to within 0.005 eV.
The valence top lies at k = (0.000, 0.000, 0.000) in the calculated cell's axes in the up spin, and is 98% Ce f. Its inverse masses along x, y and z are 0.00, 0.01 and -0.01 per electron mass.
The conduction bottom lies at k = (0.500, 0.000, 0.000) in the calculated cell's axes in the up spin, and is 99% Ce f. Its inverse masses along x, y and z are 0.01, 0.01 and 0.00 per electron mass.
The net moment's size is 2.00 μB for the 60 atoms, with Ce 0.91 in the atoms' spheres.
The relaxation and the bands in r²SCAN+rVV10 took 10590 s on 60 CPU cores (Intel(R) Xeon(R) Processor), not counting earlier runs of it.

S445, an ordered state, has 60 atoms in the cell that was calculated.
Its relaxation, from the learned potential's structure, with the volume in Å³/atom, the pressure in GPa, the largest force in eV/Å and the energy in meV/atom above the last step's:
29.933 +0.73 0.188 +1.69
30.535 +0.21 0.186 +0.99
30.447 +0.01 0.020 0.00
Relaxed:
P1; a 10.279, b 12.866, c 15.743, α 113.5, β 103.1, γ 94.4
La 0.268 0.843 0.693
La 0.588 0.841 0.366
La 0.739 0.831 0.719
La 0.261 0.176 0.274
Ce 0.932 0.846 0.028
Ce 0.403 0.844 0.057
Zn 0.003 0.481 0.080
Zn 0.063 0.511 0.355
Zn 0.327 0.478 0.736
Zn 0.609 0.485 0.970
Zn 0.657 0.525 0.254
Zn 0.920 0.487 0.640
Pb 0.081 0.866 0.392
Pb 0.588 0.151 0.946
Pb 0.730 0.180 0.313
Pb 0.914 0.175 0.623
Pb 0.087 0.189 0.971
Pb 0.408 0.179 0.630
Br 0.298 0.115 0.863
Br 0.615 0.308 0.842
Br 0.539 0.414 0.079
Br 0.543 0.115 0.115
Br 0.820 0.418 0.305
Br 0.066 0.690 0.494
Br 0.368 0.857 0.459
Br 0.123 0.593 0.251
Br 0.531 0.995 0.724
Br 0.464 0.001 0.272
Br 0.843 0.592 0.029
Br 0.879 0.309 0.069
Br 0.788 0.699 0.270
Br 0.113 0.862 0.207
Br 0.621 0.116 0.527
Br 0.946 0.318 0.505
Br 0.874 0.406 0.744
Br 0.879 0.114 0.778
Br 0.143 0.418 0.975
Br 0.414 0.699 0.161
Br 0.697 0.855 0.108
Br 0.455 0.592 0.913
Br 0.841 0.999 0.382
Br 0.815 0.996 0.937
Br 0.168 0.593 0.698
Br 0.216 0.310 0.741
Br 0.130 0.698 0.954
Br 0.441 0.860 0.881
Br 0.961 0.114 0.199
Br 0.273 0.316 0.170
Br 0.208 0.405 0.411
Br 0.214 0.122 0.440
Br 0.476 0.409 0.640
Br 0.755 0.692 0.836
Br 0.041 0.858 0.782
Br 0.781 0.595 0.582
Br 0.192 0.001 0.056
Br 0.144 0.999 0.609
Br 0.514 0.597 0.353
Br 0.536 0.315 0.390
Br 0.457 0.689 0.621
Br 0.775 0.861 0.547
La has 7 or 8 Br at 2.90–3.48 Å; Ce has 8 Br at 2.91–3.37 Å; Zn has 4 Br at 2.35–2.57 Å; Pb has 7 or 8 Br at 2.88–3.46 Å.
By those neighbours, the La polyhedra share corners and edges with one another and form chains; the Ce polyhedra share corners and edges with one another and form chains; the Zn polyhedra share corners with one another and form isolated groups; the Pb polyhedra share corners and edges with one another and form sheets. All the bonds between cations and anions together form a three-dimensional network.

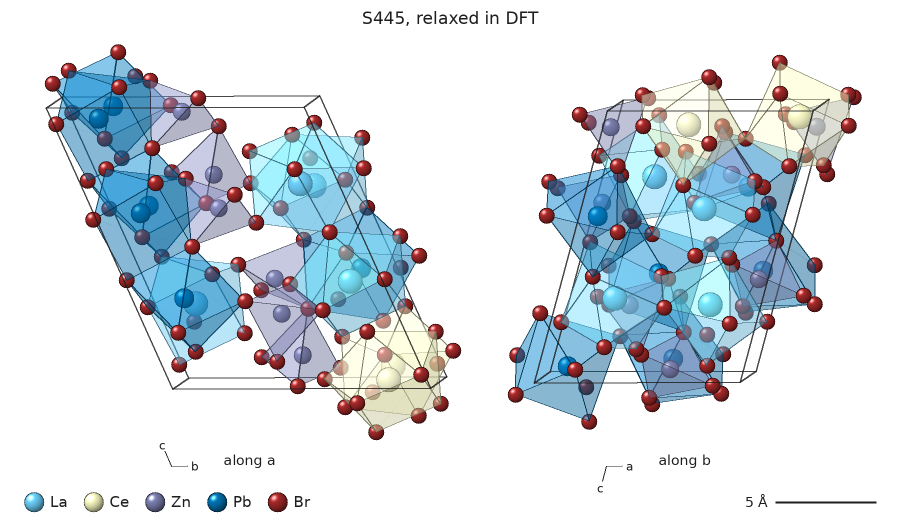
S445, relaxed in DFT, seen along a (left) and along b (right), with its conventional cell outlined. Polyhedra are drawn round La, Ce, Zn and Pb.

Volume 30.45 Å³/atom. Energy +3.9 meV/atom above DFT's lowest, where the learned potential had +5.3 above its own lowest of these.
On the final k-mesh, 3×2×2, the largest force is 0.046 eV/Å.
The gap is 0.94 eV, and direct to within 0.005 eV.
The valence top lies at k = (0.000, 0.500, 0.500) in the calculated cell's axes in the up spin, and is 98% Ce f. Its inverse masses along x, y and z are 0.02, 0.00 and 0.00 per electron mass.
The conduction bottom lies at k = (0.333, 0.000, 0.500) in the calculated cell's axes in the up spin, and is 98% Ce f. Its inverse masses along x, y and z are 0.01, 0.02 and 0.01 per electron mass.
The net moment's size is 2.00 μB for the 60 atoms, with Ce 0.91 in the atoms' spheres.
The relaxation and the bands in r²SCAN+rVV10 took 11505 s on 60 CPU cores (Intel(R) Xeon(R) Processor), not counting earlier runs of it.
The density of states per eV and atom, smeared by 0.1 eV, against the energy in eV from the valence top. An orbital's share counts only what lies in the atoms' spheres. Energies with no states are left out. Columns: total, Zn d, Br p, La d, La f, Ce d, Ce f, Pb s, Pb p, up, down.
-8.0: 0.14 0.01 0.01 0.00 0.00 0.00 0.00 0.08 0.00 0.07 0.07
-7.8: 0.02 0.01 0.00 0.00 0.00 0.00 0.00 0.01 0.00 0.01 0.01
-7.6: 0.32 0.28 0.02 0.00 0.00 0.00 0.00 0.00 0.00 0.16 0.16
-7.4: 0.93 0.83 0.04 0.00 0.00 0.00 0.00 0.00 0.00 0.46 0.46
-7.2: 1.87 1.70 0.05 0.00 0.00 0.00 0.00 0.01 0.00 0.93 0.93
-7.0: 1.32 1.23 0.03 0.00 0.00 0.00 0.00 0.01 0.00 0.66 0.66
-6.8: 0.50 0.47 0.01 0.00 0.00 0.00 0.00 0.00 0.00 0.25 0.25
-6.6: 0.05 0.05 0.00 0.00 0.00 0.00 0.00 0.00 0.00 0.02 0.02
-6.2: 0.04 0.00 0.01 0.00 0.00 0.00 0.00 0.00 0.00 0.02 0.02
-6.0: 0.12 0.01 0.04 0.00 0.00 0.00 0.00 0.00 0.00 0.06 0.06
-5.8: 0.18 0.01 0.06 0.00 0.00 0.00 0.00 0.00 0.00 0.09 0.09
-5.6: 0.24 0.01 0.09 0.00 0.00 0.00 0.00 0.00 0.00 0.12 0.12
-5.4: 0.22 0.01 0.08 0.00 0.00 0.00 0.00 0.00 0.00 0.11 0.11
-5.2: 0.18 0.00 0.07 0.00 0.00 0.00 0.00 0.00 0.00 0.09 0.09
-5.0: 0.01 0.00 0.00 0.00 0.00 0.00 0.00 0.00 0.00 0.00 0.00
-4.8: 0.13 0.00 0.06 0.00 0.00 0.00 0.00 0.00 0.00 0.07 0.06
-4.6: 0.55 0.01 0.24 0.00 0.00 0.00 0.00 0.00 0.01 0.28 0.27
-4.4: 0.85 0.01 0.38 0.01 0.00 0.00 0.00 0.00 0.02 0.43 0.43
-4.2: 0.99 0.01 0.45 0.01 0.00 0.01 0.00 0.00 0.02 0.49 0.49
-4.0: 0.97 0.02 0.45 0.01 0.00 0.00 0.00 0.00 0.02 0.48 0.48
-3.8: 1.01 0.02 0.48 0.01 0.00 0.00 0.00 0.00 0.01 0.51 0.51
-3.6: 1.11 0.02 0.54 0.01 0.00 0.01 0.00 0.00 0.01 0.55 0.55
-3.4: 1.09 0.02 0.54 0.01 0.00 0.01 0.00 0.00 0.01 0.54 0.54
-3.2: 1.16 0.02 0.59 0.01 0.00 0.01 0.00 0.00 0.01 0.58 0.58
-3.0: 1.24 0.02 0.65 0.01 0.00 0.00 0.00 0.01 0.01 0.62 0.62
-2.8: 1.34 0.02 0.73 0.01 0.00 0.00 0.00 0.01 0.01 0.67 0.67
-2.6: 1.44 0.02 0.81 0.01 0.00 0.00 0.00 0.01 0.01 0.72 0.72
-2.4: 1.50 0.02 0.86 0.01 0.00 0.00 0.00 0.01 0.01 0.75 0.75
-2.2: 1.59 0.02 0.94 0.01 0.00 0.00 0.00 0.01 0.01 0.79 0.80
-2.0: 1.57 0.02 0.95 0.01 0.00 0.00 0.00 0.02 0.01 0.78 0.78
-1.8: 1.42 0.01 0.87 0.00 0.00 0.00 0.00 0.02 0.00 0.71 0.71
-1.6: 1.21 0.01 0.74 0.00 0.00 0.00 0.00 0.04 0.00 0.60 0.60
-1.4: 0.69 0.01 0.42 0.00 0.00 0.00 0.00 0.03 0.00 0.34 0.34
-1.2: 0.14 0.00 0.09 0.00 0.00 0.00 0.00 0.01 0.00 0.07 0.07
-0.2: 0.06 0.00 0.00 0.00 0.00 0.00 0.05 0.00 0.00 0.06 0.00
0.0: 0.10 0.00 0.00 0.00 0.00 0.00 0.10 0.00 0.00 0.10 0.00
0.2: 0.01 0.00 0.00 0.00 0.00 0.00 0.01 0.00 0.00 0.01 0.00
0.8: 0.05 0.00 0.00 0.00 0.00 0.00 0.05 0.00 0.00 0.05 0.00
1.0: 0.30 0.00 0.00 0.00 0.00 0.00 0.28 0.00 0.00 0.30 0.00
1.2: 0.14 0.00 0.00 0.00 0.00 0.00 0.13 0.00 0.00 0.14 0.00
1.4: 0.01 0.00 0.00 0.00 0.00 0.00 0.01 0.00 0.00 0.01 0.00
1.6: 0.13 0.00 0.00 0.00 0.00 0.00 0.12 0.00 0.00 0.10 0.03
1.8: 0.75 0.00 0.01 0.00 0.00 0.00 0.70 0.00 0.00 0.31 0.44
2.0: 0.62 0.00 0.01 0.00 0.04 0.00 0.53 0.00 0.00 0.11 0.51
2.2: 1.07 0.00 0.01 0.01 0.87 0.00 0.04 0.00 0.02 0.52 0.55
2.4: 2.72 0.00 0.03 0.03 2.32 0.01 0.01 0.00 0.04 1.36 1.36
2.6: 1.34 0.00 0.04 0.02 0.93 0.01 0.01 0.00 0.07 0.67 0.67
2.8: 0.70 0.00 0.05 0.05 0.07 0.03 0.06 0.00 0.10 0.34 0.37
3.0: 0.88 0.00 0.07 0.10 0.04 0.05 0.08 0.00 0.12 0.41 0.47
3.2: 0.79 0.00 0.07 0.10 0.02 0.05 0.02 0.00 0.11 0.38 0.40
3.4: 0.73 0.00 0.08 0.10 0.02 0.05 0.01 0.00 0.10 0.36 0.37

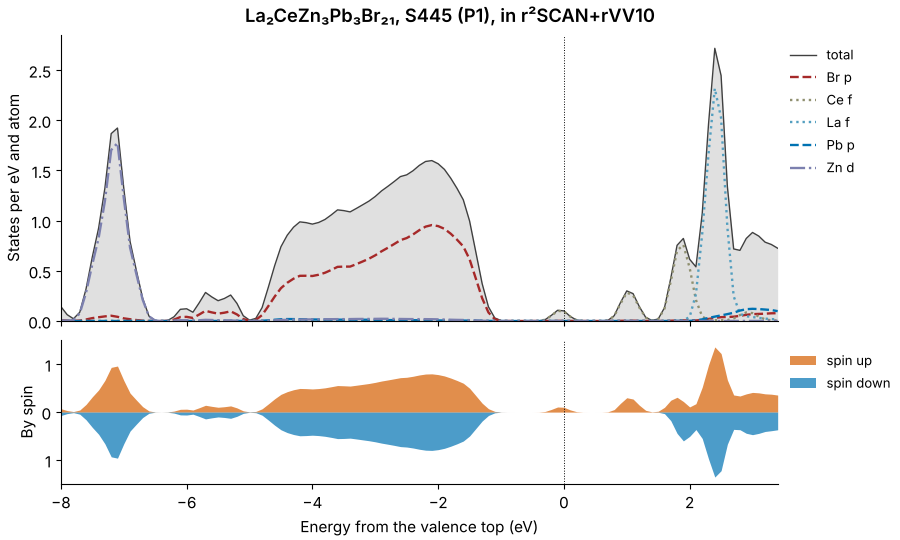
Density of states of S445, smeared by 0.1 eV. The gap on the k-mesh is 0.94 eV. The valence top has most weight on Ce f, and the conduction bottom on Ce f. No bands along a path were calculated for this cell of 60 atoms.

S448, an ordered state, has 60 atoms in the cell that was calculated.
The relaxation didn't finish. Its last structure:
P1; a 10.392, b 12.212, c 15.924, α 111.2, β 102.3, γ 90.8
La 0.296 0.140 0.786
La 0.540 0.836 0.822
La 0.656 0.133 0.452
La 0.006 0.820 0.840
Ce 0.877 0.833 0.498
Ce 0.984 0.131 0.123
Zn 0.791 0.464 0.166
Zn 0.165 0.486 0.239
Zn 0.111 0.431 0.852
Zn 0.453 0.504 0.620
Zn 0.821 0.491 0.559
Zn 0.320 0.242 0.416
Pb 0.320 0.807 0.492
Pb 0.219 0.798 0.159
Pb 0.480 0.158 0.148
Pb 0.466 0.557 0.962
Pb 0.711 0.823 0.187
Pb 0.778 0.177 0.814
Br 0.756 0.118 0.200
Br 0.845 0.290 0.035
Br 0.579 0.396 0.176
Br 0.486 0.099 0.945
Br 0.975 0.401 0.274
Br 0.835 0.675 0.289
Br 0.935 0.868 0.106
Br 0.085 0.566 0.124
Br 0.484 0.985 0.259
Br 0.512 0.996 0.706
Br 0.741 0.573 0.049
Br 0.532 0.313 0.818
Br 0.088 0.678 0.498
Br 0.173 0.851 0.338
Br 0.060 0.103 0.856
Br 0.166 0.315 0.710
Br 0.883 0.411 0.847
Br 0.820 0.121 0.623
Br 0.273 0.367 0.958
Br 0.163 0.650 0.927
Br 0.247 0.860 0.768
Br 0.399 0.588 0.771
Br 0.808 0.988 0.928
Br 0.871 0.988 0.383
Br 0.006 0.584 0.686
Br 0.881 0.301 0.468
Br 0.456 0.662 0.160
Br 0.520 0.829 0.004
Br 0.404 0.134 0.515
Br 0.504 0.299 0.365
Br 0.246 0.416 0.515
Br 0.139 0.121 0.296
Br 0.650 0.401 0.618
Br 0.514 0.693 0.615
Br 0.595 0.871 0.444
Br 0.733 0.592 0.461
Br 0.137 0.999 0.592
Br 0.184 0.975 0.029
Br 0.356 0.575 0.356
Br 0.222 0.287 0.143
Br 0.761 0.683 0.834
Br 0.836 0.858 0.682
La has 8 Br at 2.94–3.40 Å; Ce has 7 or 8 Br at 2.91–3.32 Å; Zn has 4 or 5 Br at 2.35–2.63 Å; Pb has 6 to 8 Br at 2.83–3.55 Å (uncounted ones from 3.48).
By those neighbours, the La polyhedra share corners, edges and faces with one another and form isolated groups and chains; no two Ce share an anion; the Zn polyhedra share corners with one another and form isolated groups; the Pb polyhedra share corners, edges and faces with one another and form chains. All the bonds between cations and anions together form a three-dimensional network.
Volume 30.53 Å³/atom. Energy +4.0 meV/atom above DFT's lowest, where the learned potential had +5.3 above its own lowest of these.
On the final k-mesh, 2×1×1, the largest force is 0.017 eV/Å.
The gap is 0.87 eV, and direct.
The valence top lies at k = (0.000, 0.000, 0.000) in the calculated cell's axes in the up spin, and is 99% Ce f. Its inverse masses along x, y and z are 0.01, 0.00 and 0.00 per electron mass.
The conduction bottom lies at k = (0.000, 0.000, 0.000) in the calculated cell's axes in the up spin, and is 98% Ce f. Its inverse masses along x, y and z are 0.01, 0.00 and 0.00 per electron mass.
The net moment's size is 2.00 μB for the 60 atoms, with Ce 0.91 in the atoms' spheres.
The relaxation and the bands in r²SCAN+rVV10 took 6202 s on 60 CPU cores (Intel(R) Xeon(R) Processor), not counting earlier runs of it.

S5, one ordering of polymorph F2, has 60 atoms in the cell that was calculated.
Its relaxation, from the learned potential's structure, with the volume in Å³/atom, the pressure in GPa, the largest force in eV/Å and the energy in meV/atom above the last step's:
29.108 +0.76 0.125 +1.54
29.664 +0.32 0.118 +0.73
29.664 +0.31 0.117 +0.77
29.121 +0.76 0.119 +1.44
29.664 +0.32 0.118 +0.76
30.212 -0.06 0.117 +1.38
29.658 +0.02 0.020 0.00
Relaxed:
P1; a 12.332, b 12.844, c 12.895, α 90.4, β 110.0, γ 110.4
La 0.014 0.194 0.491
La 0.014 0.530 0.491
La 0.014 0.697 0.991
La 0.014 0.361 0.991
Ce 0.013 0.862 0.492
Ce 0.014 0.029 0.992
Zn 0.370 0.247 0.051
Zn 0.370 0.080 0.551
Zn 0.370 0.414 0.551
Zn 0.370 0.748 0.550
Zn 0.370 0.580 0.050
Zn 0.370 0.915 0.051
Pb 0.601 0.719 0.863
Pb 0.602 0.053 0.864
Pb 0.602 0.386 0.863
Pb 0.602 0.219 0.364
Pb 0.601 0.553 0.363
Pb 0.601 0.886 0.363
Br 0.168 0.077 0.418
Br 0.290 0.618 0.662
Br 0.757 0.276 0.015
Br 0.420 0.500 0.909
Br 0.571 0.381 0.171
Br 0.026 0.702 0.653
Br 0.854 0.810 0.829
Br 0.168 0.413 0.418
Br 0.288 0.950 0.662
Br 0.757 0.610 0.015
Br 0.420 0.334 0.410
Br 0.571 0.214 0.671
Br 0.026 0.033 0.653
Br 0.854 0.138 0.829
Br 0.168 0.244 0.918
Br 0.290 0.283 0.662
Br 0.757 0.444 0.515
Br 0.420 0.167 0.910
Br 0.571 0.549 0.671
Br 0.026 0.367 0.652
Br 0.854 0.474 0.829
Br 0.168 0.579 0.918
Br 0.288 0.117 0.162
Br 0.757 0.777 0.515
Br 0.420 0.001 0.409
Br 0.570 0.882 0.671
Br 0.026 0.199 0.153
Br 0.854 0.307 0.329
Br 0.168 0.914 0.918
Br 0.290 0.450 0.162
Br 0.757 0.109 0.515
Br 0.420 0.834 0.910
Br 0.570 0.715 0.171
Br 0.026 0.534 0.152
Br 0.854 0.643 0.329
Br 0.168 0.747 0.418
Br 0.290 0.784 0.162
Br 0.758 0.944 0.015
Br 0.420 0.667 0.409
Br 0.571 0.049 0.171
Br 0.026 0.868 0.153
Br 0.854 0.971 0.329
La has 8 Br at 2.96–3.17 Å; Ce has 8 Br at 2.93–3.15 Å; Zn has 4 Br at 2.39–2.49 Å; Pb has 7 Br at 2.97–3.28 Å.
By those neighbours, the La polyhedra share faces with one another and form isolated groups; no two Ce share an anion; no two Zn share an anion; the Pb polyhedra share faces with one another and form chains. All the bonds between cations and anions together form a three-dimensional network.

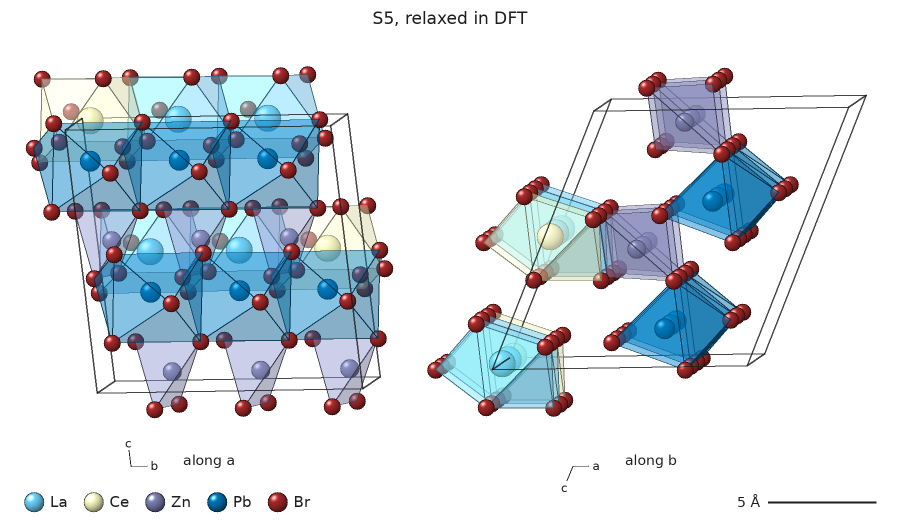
S5, relaxed in DFT, seen along a (left) and along b (right), with its conventional cell outlined. Polyhedra are drawn round La, Ce, Zn and Pb.

S556, an ordered state, has 60 atoms in the cell that was calculated.
Its relaxation, from the learned potential's structure, with the volume in Å³/atom, the pressure in GPa, the largest force in eV/Å and the energy in meV/atom above the last step's:
29.925 +0.71 0.232 +1.79
29.925 +0.69 0.233 +1.82
30.527 +0.22 0.228 +1.28
30.414 0.00 0.038 0.00
Relaxed:
P1; a 10.359, b 12.748, c 15.714, α 66.5, β 73.7, γ 85.5
La 0.955 0.211 0.953
La 0.095 0.815 0.029
La 0.604 0.530 0.633
La 0.759 0.883 0.272
Ce 0.419 0.229 0.948
Ce 0.275 0.116 0.714
Zn 0.023 0.595 0.922
Zn 0.076 0.850 0.643
Zn 0.341 0.267 0.242
Zn 0.694 0.317 0.209
Zn 0.669 0.741 0.745
Zn 0.952 0.150 0.356
Pb 0.101 0.552 0.599
Pb 0.605 0.791 0.026
Pb 0.738 0.139 0.683
Pb 0.303 0.862 0.297
Pb 0.926 0.464 0.390
Pb 0.420 0.475 0.361
Br 0.315 0.745 0.121
Br 0.625 0.512 0.161
Br 0.559 0.675 0.913
Br 0.564 0.003 0.877
Br 0.837 0.900 0.688
Br 0.082 0.810 0.504
Br 0.390 0.604 0.533
Br 0.142 0.667 0.746
Br 0.551 0.731 0.262
Br 0.483 0.276 0.727
Br 0.867 0.443 0.964
Br 0.904 0.769 0.926
Br 0.806 0.585 0.722
Br 0.145 0.354 0.778
Br 0.638 0.409 0.468
Br 0.958 0.201 0.487
Br 0.904 0.337 0.245
Br 0.894 0.670 0.208
Br 0.163 0.580 0.021
Br 0.427 0.478 0.832
Br 0.713 0.266 0.878
Br 0.468 0.334 0.077
Br 0.863 0.394 0.609
Br 0.831 0.960 0.048
Br 0.188 0.104 0.300
Br 0.222 0.426 0.266
Br 0.143 0.264 0.046
Br 0.462 0.024 0.109
Br 0.981 0.098 0.792
Br 0.273 0.868 0.830
Br 0.221 0.013 0.586
Br 0.239 0.321 0.548
Br 0.494 0.230 0.348
Br 0.752 0.159 0.154
Br 0.054 0.927 0.193
Br 0.805 0.993 0.404
Br 0.214 0.069 0.935
Br 0.160 0.613 0.386
Br 0.537 0.766 0.637
Br 0.546 0.078 0.607
Br 0.489 0.932 0.374
Br 0.795 0.683 0.445
La has 8 Br at 2.88–3.44 Å; Ce has 7 Br at 2.93–3.18 Å; Zn has 4 Br at 2.35–2.50 Å; Pb has 6 to 8 Br at 2.87–3.46 Å (uncounted ones from 3.47).
By those neighbours, the La polyhedra share corners, edges and faces with one another and form isolated groups; the Ce polyhedra share edges with one another and form isolated groups; the Zn polyhedra share corners with one another and form isolated groups and chains; the Pb polyhedra share corners and edges with one another and form sheets. All the bonds between cations and anions together form a three-dimensional network.

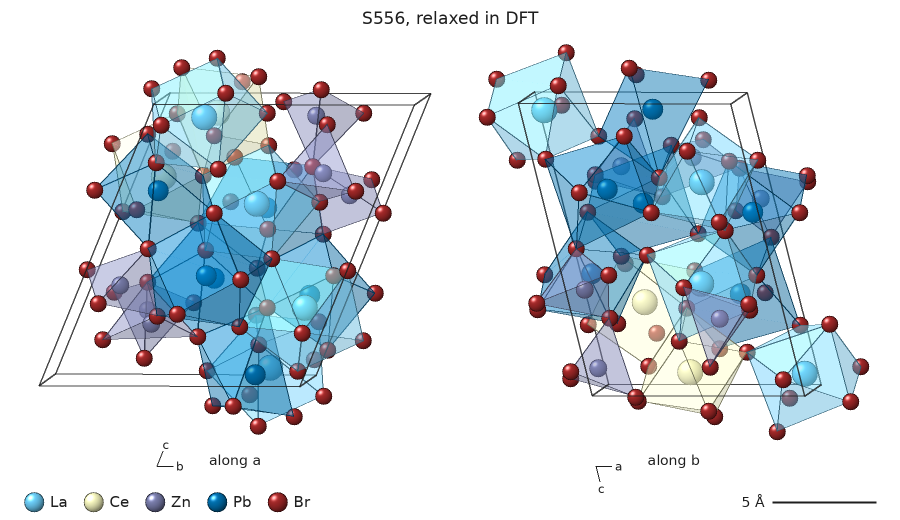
S556, relaxed in DFT, seen along a (left) and along b (right), with its conventional cell outlined. Polyhedra are drawn round La, Ce, Zn and Pb.

Volume 30.41 Å³/atom. Energy +3.8 meV/atom above DFT's lowest, where the learned potential had +6.4 above its own lowest of these.
On the final k-mesh, 3×2×2, the largest force is 0.052 eV/Å.
The gap is 1.03 eV, and direct to within rounding.
The valence top lies at k = (0.000, 0.000, 0.500) in the calculated cell's axes in the up spin, and is 99% Ce f. Its inverse masses along x, y and z are 0.00, 0.00 and 0.00 per electron mass.
The conduction bottom lies at k = (0.000, 0.000, 0.000) in the calculated cell's axes in the up spin, and is 98% Ce f. Its inverse masses along x, y and z are 0.01, 0.01 and 0.01 per electron mass.
The net moment's size is 2.00 μB for the 60 atoms, with Ce 0.91 in the atoms' spheres.
The relaxation and the bands in r²SCAN+rVV10 took 17690 s on 60 CPU cores (Intel(R) Xeon(R) Processor), not counting earlier runs of it.
The density of states per eV and atom, smeared by 0.1 eV, against the energy in eV from the valence top. An orbital's share counts only what lies in the atoms' spheres. Energies with no states are left out. Columns: total, Zn s, Zn d, Br p, La d, La f, Ce d, Ce f, Pb p, up, down.
-8.0: 0.02 0.00 0.00 0.00 0.00 0.00 0.00 0.00 0.00 0.01 0.01
-7.6: 0.21 0.00 0.18 0.01 0.00 0.00 0.00 0.00 0.00 0.10 0.10
-7.4: 1.07 0.00 0.96 0.04 0.00 0.00 0.00 0.00 0.00 0.54 0.54
-7.2: 1.87 0.00 1.71 0.05 0.00 0.00 0.00 0.00 0.00 0.94 0.94
-7.0: 1.58 0.00 1.46 0.03 0.00 0.00 0.00 0.00 0.00 0.79 0.79
-6.8: 0.25 0.00 0.23 0.00 0.00 0.00 0.00 0.00 0.00 0.12 0.12
-6.0: 0.12 0.02 0.01 0.04 0.00 0.00 0.00 0.00 0.00 0.06 0.06
-5.8: 0.29 0.05 0.01 0.10 0.00 0.00 0.00 0.00 0.00 0.15 0.15
-5.6: 0.27 0.04 0.01 0.10 0.00 0.00 0.00 0.00 0.00 0.14 0.14
-5.4: 0.20 0.03 0.00 0.07 0.00 0.00 0.00 0.00 0.00 0.10 0.10
-5.2: 0.11 0.01 0.00 0.04 0.00 0.00 0.00 0.00 0.00 0.05 0.05
-5.0: 0.05 0.00 0.00 0.02 0.00 0.00 0.00 0.00 0.00 0.03 0.02
-4.8: 0.36 0.00 0.00 0.16 0.00 0.00 0.00 0.00 0.01 0.18 0.18
-4.6: 0.68 0.00 0.01 0.30 0.00 0.00 0.00 0.00 0.02 0.34 0.34
-4.4: 0.89 0.00 0.01 0.40 0.01 0.00 0.00 0.00 0.02 0.45 0.45
-4.2: 0.95 0.00 0.01 0.43 0.01 0.00 0.00 0.00 0.02 0.47 0.47
-4.0: 0.97 0.00 0.02 0.45 0.01 0.00 0.00 0.00 0.02 0.49 0.49
-3.8: 1.01 0.00 0.02 0.48 0.01 0.00 0.00 0.00 0.01 0.50 0.50
-3.6: 1.04 0.00 0.02 0.51 0.01 0.00 0.01 0.00 0.01 0.52 0.52
-3.4: 1.15 0.00 0.02 0.58 0.01 0.00 0.01 0.00 0.01 0.57 0.57
-3.2: 1.16 0.00 0.02 0.60 0.01 0.00 0.01 0.00 0.01 0.58 0.58
-3.0: 1.28 0.00 0.02 0.68 0.01 0.00 0.01 0.00 0.01 0.64 0.64
-2.8: 1.37 0.00 0.02 0.75 0.01 0.00 0.01 0.00 0.01 0.69 0.69
-2.6: 1.55 0.00 0.02 0.88 0.01 0.00 0.01 0.00 0.01 0.78 0.77
-2.4: 1.57 0.00 0.02 0.91 0.01 0.00 0.00 0.00 0.01 0.78 0.78
-2.2: 1.54 0.00 0.02 0.91 0.01 0.00 0.00 0.00 0.01 0.77 0.77
-2.0: 1.55 0.00 0.02 0.94 0.00 0.00 0.00 0.00 0.00 0.78 0.78
-1.8: 1.42 0.00 0.01 0.87 0.00 0.00 0.00 0.00 0.00 0.71 0.71
-1.6: 1.17 0.00 0.01 0.72 0.00 0.00 0.00 0.00 0.00 0.58 0.58
-1.4: 0.29 0.00 0.00 0.18 0.00 0.00 0.00 0.00 0.00 0.14 0.14
-0.2: 0.04 0.00 0.00 0.00 0.00 0.00 0.00 0.04 0.00 0.04 0.00
0.0: 0.12 0.00 0.00 0.00 0.00 0.00 0.00 0.11 0.00 0.12 0.00
0.2: 0.01 0.00 0.00 0.00 0.00 0.00 0.00 0.01 0.00 0.01 0.00
0.8: 0.01 0.00 0.00 0.00 0.00 0.00 0.00 0.01 0.00 0.01 0.00
1.0: 0.23 0.00 0.00 0.00 0.00 0.00 0.00 0.21 0.00 0.23 0.00
1.2: 0.25 0.00 0.00 0.00 0.00 0.00 0.00 0.24 0.00 0.25 0.00
1.4: 0.01 0.00 0.00 0.00 0.00 0.00 0.00 0.01 0.00 0.01 0.00
1.6: 0.06 0.00 0.00 0.00 0.00 0.00 0.00 0.05 0.00 0.05 0.00
1.8: 0.60 0.00 0.00 0.00 0.00 0.02 0.00 0.54 0.00 0.33 0.27
2.0: 1.52 0.00 0.00 0.01 0.01 0.65 0.00 0.72 0.01 0.49 1.03
2.2: 2.86 0.01 0.00 0.03 0.02 2.44 0.01 0.08 0.03 1.40 1.46
2.4: 1.38 0.01 0.00 0.03 0.02 1.05 0.01 0.01 0.06 0.69 0.70
2.6: 0.54 0.02 0.00 0.04 0.04 0.07 0.01 0.01 0.10 0.27 0.26
2.8: 0.79 0.02 0.00 0.06 0.10 0.03 0.04 0.04 0.12 0.39 0.39
3.0: 0.88 0.02 0.00 0.07 0.10 0.02 0.05 0.10 0.12 0.39 0.49
3.2: 0.72 0.02 0.00 0.07 0.09 0.02 0.05 0.02 0.10 0.35 0.37

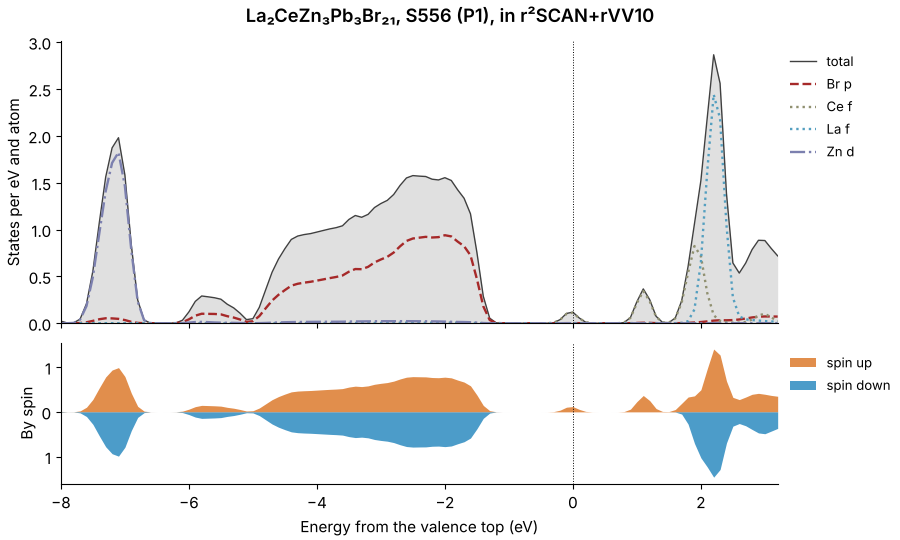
Density of states of S556, smeared by 0.1 eV. The gap on the k-mesh is 1.03 eV. The valence top has most weight on Ce f, and the conduction bottom on Ce f. No bands along a path were calculated for this cell of 60 atoms.
